# The electronic structure of GdTlSnS4, state by state

The nominal charges in GdTlSnS4 are Gd +3, Tl +1, Sn +4 and S -2. A search with a learned interatomic potential found its low states, of which a few were chosen to stand for the rest. The states were relaxed in DFT (VASP 6.6.1, r²SCAN+rVV10, PAW, a cutoff of 600 eV, no spin-orbit coupling and no U), keeping their symmetry. They were picked by the potential's energies, as the lowest states of the close polymorphs and of some unlike ones, so some low states are left out. The relaxations used a coarser k-mesh than the final energies and bands. Spins started parallel, so other magnetic orders weren't tried here. A structure is given by its space group, its conventional cell in Å and degrees, and one atom of each site, with its Wyckoff position and fractional coordinates. Wave vectors and meshes refer to the primitive cell that was calculated, which isn't always the one printed. An atom's neighbours are those within 1.2 times the distance of its nearest, with each distance scaled by the two atoms' covalent radii, and any within the sum of those radii.

S1, an ordered state, has 28 atoms in the cell that was calculated.
Its relaxation, from the learned potential's structure, with the volume in Å³/atom, the pressure in GPa, the largest force in eV/Å and the energy in meV/atom above the last step's:
23.828 +1.36 0.156 +2.20
24.307 +0.39 0.146 +0.76
24.504 -0.10 0.133 +0.77
24.221 +0.14 0.084 +0.24
24.249 +0.20 0.068 -0.05
24.349 +0.29 0.349 +2.37
24.249 +0.17 0.083 +0.09
24.276 +0.15 0.232 0.00
The relaxation didn't finish. Its last structure:
Pmc21; a 3.804, b 15.874, c 11.244, α 90.0, β 90.0, γ 90.0
Gd 2b 0.500 0.150 0.432
Gd 2b 0.500 0.915 0.270
Tl 2b 0.500 0.670 0.468
Tl 2b 0.500 0.434 0.263
Sn 2a 0.000 0.376 0.552
Sn 2a 0.000 0.117 0.100
S 2a 0.000 0.180 0.897
S 2b 0.500 0.636 0.188
S 2a 0.000 0.283 0.385
S 2a 0.000 0.152 0.613
S 2a 0.000 0.953 0.807
S 2b 0.500 0.209 0.180
S 2b 0.500 0.015 0.043
S 2a 0.000 0.493 0.951
Gd has 8 S at 2.78–3.26 Å; Tl has 5 or 6 S at 3.07–3.35 Å; Sn has 4 or 6 S at 2.37–2.58 Å.
By those neighbours, the Gd polyhedra share corners and faces with one another and form sheets; the Tl polyhedra share corners, edges and faces with one another and form chains; the Sn polyhedra share corners and edges with one another and form chains. All the bonds between cations and anions together form a three-dimensional network.

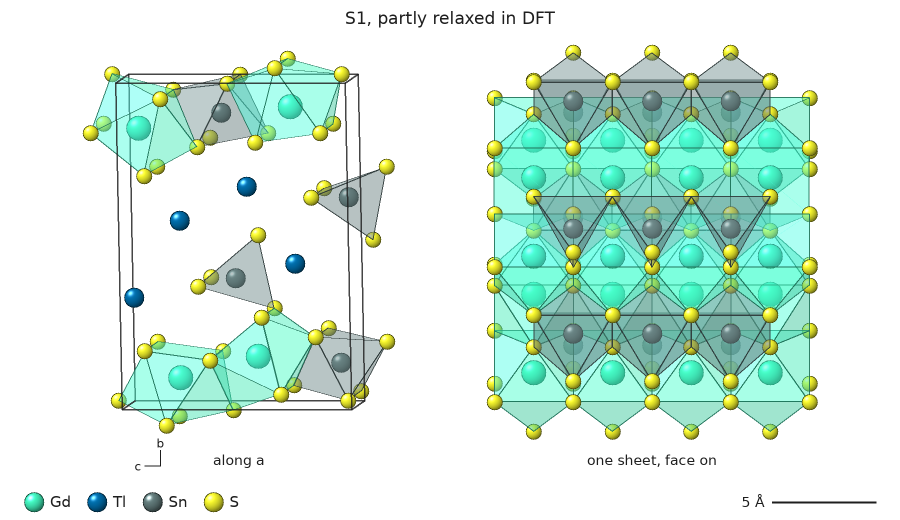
S1, partly relaxed in DFT, seen along a (left) and as one sheet, face on (right), with its conventional cell outlined. Polyhedra are drawn round Gd and Sn, and the bonds of Tl are left out.

Volume 24.25 Å³/atom. Energy 0.0 meV/atom above DFT's lowest, where the learned potential had 0.0 above its own lowest of these.
On the final k-mesh, 6×2×2, the largest force is 0.129 eV/Å.
The gap is 1.21 eV, and direct.
The valence top lies at Γ in the up spin, and is, by the weights at the k-mesh's own edge, 68% S p, 16% Tl s, 5% Sn p and 3% Gd d. Its inverse masses along x, y and z are -0.30, 1.70 and 0.77 per electron mass.
The conduction bottom lies at Γ in the up spin, and is, by the weights at the k-mesh's own edge, 36% Sn s, 25% S p, 12% S s, 7% Sn p and 6% Gd d. Its inverse masses along x, y and z are 4.57, 0.57 and 2.34 per electron mass.
The net moment's size is 28.00 μB for the 28 atoms, with Gd 6.45 in the atoms' spheres.
The relaxation and the bands in r²SCAN+rVV10 took 10566 s on 60 CPU cores (AMD EPYC).
The bands nearest the valence top, in eV from it, for the up spin:
Γ: -0.65 -0.49 -0.40 -0.40 -0.35 -0.34 -0.15 0.00 1.21 1.63 1.77 2.09 2.18 2.62 2.65 3.21
X: -1.08 -1.02 -0.98 -0.83 -0.72 -0.71 -0.48 -0.36 1.53 1.92 1.95 2.13 2.81 2.96 3.06 3.24
S: -1.09 -1.04 -0.94 -0.87 -0.79 -0.68 -0.55 -0.37 1.57 1.59 2.02 2.64 2.89 2.92 2.97 3.02
Y: -0.50 -0.45 -0.42 -0.41 -0.40 -0.27 -0.22 -0.10 1.27 1.45 1.92 1.96 2.19 2.60 2.72 3.18
Z: -0.59 -0.59 -0.46 -0.46 -0.39 -0.39 -0.14 -0.14 1.59 1.59 1.91 1.91 2.23 2.23 2.95 2.95
U: -0.96 -0.96 -0.91 -0.91 -0.59 -0.59 -0.51 -0.51 1.83 1.83 2.49 2.49 2.73 2.73 3.23 3.23
R: -0.97 -0.97 -0.93 -0.93 -0.60 -0.60 -0.50 -0.50 1.78 1.78 2.63 2.63 2.74 2.74 3.28 3.28
T: -0.57 -0.57 -0.49 -0.49 -0.41 -0.41 -0.21 -0.21 1.59 1.59 1.85 1.85 2.19 2.19 2.99 2.99
0.2 of the way from Γ to X: -0.66 -0.62 -0.56 -0.51 -0.39 -0.34 -0.15 0.01 1.61 1.93 2.06 2.31 2.43 2.80 2.88 3.30
0.4 of the way from Γ to X: -0.89 -0.71 -0.61 -0.55 -0.48 -0.36 -0.26 -0.10 2.27 2.30 2.44 2.47 2.87 3.12 3.25 3.26
0.6 of the way from Γ to X: -1.01 -0.84 -0.77 -0.75 -0.58 -0.56 -0.33 -0.28 1.99 2.37 2.41 2.75 2.92 3.03 3.04 3.40
0.8 of the way from Γ to X: -1.08 -1.01 -0.92 -0.87 -0.76 -0.56 -0.51 -0.32 1.67 2.08 2.20 2.25 2.73 3.01 3.08 3.14
0.2 of the way from X to S: -1.09 -1.02 -0.99 -0.83 -0.72 -0.72 -0.49 -0.36 1.53 1.85 1.98 2.19 2.81 2.96 3.06 3.21
0.4 of the way from X to S: -1.12 -1.01 -0.99 -0.84 -0.75 -0.71 -0.50 -0.37 1.53 1.76 1.99 2.31 2.83 2.97 3.07 3.14
0.6 of the way from X to S: -1.10 -1.02 -0.96 -0.85 -0.78 -0.69 -0.52 -0.37 1.54 1.68 2.01 2.44 2.85 2.98 3.06 3.06
0.8 of the way from X to S: -1.09 -1.04 -0.94 -0.87 -0.79 -0.68 -0.54 -0.37 1.55 1.62 2.02 2.57 2.89 2.94 3.01 3.01
0.2 of the way from S to Y: -1.06 -1.01 -1.00 -0.83 -0.81 -0.57 -0.52 -0.32 1.71 1.78 2.23 2.62 2.85 2.88 2.93 3.38
0.4 of the way from S to Y: -1.02 -0.94 -0.74 -0.69 -0.62 -0.50 -0.35 -0.23 2.01 2.25 2.55 2.76 2.96 2.98 3.08 3.46
0.6 of the way from S to Y: -0.91 -0.72 -0.67 -0.52 -0.38 -0.37 -0.18 -0.17 2.27 2.29 2.39 2.57 2.90 3.08 3.13 3.27
0.8 of the way from S to Y: -0.64 -0.61 -0.57 -0.43 -0.36 -0.27 -0.18 -0.09 1.65 1.77 2.17 2.27 2.43 2.80 2.88 3.23
0.2 of the way from Y to Γ: -0.50 -0.49 -0.41 -0.41 -0.40 -0.28 -0.20 -0.09 1.26 1.46 1.90 1.98 2.19 2.61 2.71 3.19
0.4 of the way from Y to Γ: -0.56 -0.50 -0.40 -0.40 -0.39 -0.29 -0.17 -0.07 1.24 1.51 1.86 2.02 2.19 2.61 2.69 3.22
0.6 of the way from Y to Γ: -0.62 -0.49 -0.40 -0.40 -0.38 -0.30 -0.16 -0.04 1.22 1.56 1.82 2.05 2.19 2.62 2.67 3.23
0.8 of the way from Y to Γ: -0.65 -0.49 -0.40 -0.40 -0.37 -0.32 -0.15 -0.01 1.21 1.61 1.79 2.08 2.19 2.62 2.66 3.22
0.2 of the way from Γ to Z: -0.66 -0.50 -0.40 -0.40 -0.36 -0.36 -0.16 -0.01 1.24 1.64 1.78 2.07 2.18 2.60 2.69 3.19
0.4 of the way from Γ to Z: -0.67 -0.51 -0.40 -0.40 -0.39 -0.38 -0.18 -0.04 1.31 1.65 1.81 2.02 2.16 2.54 2.79 3.13
0.6 of the way from Γ to Z: -0.65 -0.54 -0.42 -0.41 -0.40 -0.40 -0.19 -0.07 1.41 1.67 1.86 1.95 2.14 2.45 2.91 3.05
0.8 of the way from Γ to Z: -0.62 -0.57 -0.45 -0.45 -0.40 -0.39 -0.17 -0.11 1.51 1.66 1.90 1.91 2.16 2.35 2.94 2.98
0.2 of the way from Z to U: -0.71 -0.71 -0.64 -0.64 -0.35 -0.35 -0.08 -0.08 1.95 1.95 2.10 2.10 2.44 2.44 3.08 3.08
0.4 of the way from Z to U: -0.80 -0.80 -0.64 -0.64 -0.37 -0.37 -0.13 -0.13 2.26 2.26 2.51 2.51 2.94 2.94 3.22 3.22
0.6 of the way from Z to U: -0.87 -0.87 -0.66 -0.66 -0.54 -0.54 -0.30 -0.30 2.21 2.21 2.65 2.65 2.88 2.88 3.29 3.29
0.8 of the way from Z to U: -1.04 -1.04 -0.82 -0.82 -0.62 -0.62 -0.42 -0.42 1.98 1.98 2.52 2.52 2.73 2.73 3.19 3.19
0.2 of the way from U to R: -0.96 -0.96 -0.91 -0.91 -0.60 -0.60 -0.51 -0.51 1.82 1.82 2.50 2.50 2.73 2.73 3.23 3.23
0.4 of the way from U to R: -0.96 -0.96 -0.91 -0.91 -0.60 -0.60 -0.51 -0.51 1.81 1.81 2.54 2.54 2.74 2.74 3.24 3.24
0.6 of the way from U to R: -0.97 -0.97 -0.92 -0.92 -0.60 -0.60 -0.50 -0.50 1.79 1.79 2.58 2.58 2.74 2.74 3.26 3.26
0.8 of the way from U to R: -0.97 -0.97 -0.92 -0.92 -0.60 -0.60 -0.50 -0.50 1.78 1.78 2.61 2.61 2.74 2.74 3.28 3.28
0.2 of the way from R to T: -1.02 -1.02 -0.85 -0.85 -0.66 -0.66 -0.38 -0.38 1.95 1.95 2.63 2.63 2.71 2.71 3.31 3.31
0.4 of the way from R to T: -0.88 -0.88 -0.68 -0.68 -0.54 -0.54 -0.27 -0.27 2.23 2.23 2.62 2.62 2.94 2.94 3.40 3.40
0.6 of the way from R to T: -0.81 -0.81 -0.53 -0.53 -0.38 -0.38 -0.18 -0.18 2.29 2.29 2.49 2.49 2.91 2.91 3.29 3.29
0.8 of the way from R to T: -0.68 -0.68 -0.58 -0.58 -0.38 -0.38 -0.14 -0.14 1.94 1.94 2.08 2.08 2.40 2.40 3.12 3.12
0.2 of the way from T to Z: -0.58 -0.58 -0.49 -0.49 -0.41 -0.41 -0.20 -0.20 1.59 1.59 1.86 1.86 2.19 2.19 2.98 2.98
0.4 of the way from T to Z: -0.58 -0.58 -0.48 -0.48 -0.40 -0.40 -0.18 -0.18 1.59 1.59 1.87 1.87 2.20 2.20 2.98 2.98
0.6 of the way from T to Z: -0.59 -0.59 -0.47 -0.47 -0.40 -0.40 -0.16 -0.16 1.59 1.59 1.89 1.89 2.21 2.21 2.96 2.96
0.8 of the way from T to Z: -0.59 -0.59 -0.46 -0.46 -0.40 -0.40 -0.15 -0.15 1.59 1.59 1.90 1.90 2.23 2.23 2.95 2.95
0.2 of the way from X to U: -1.06 -1.01 -0.98 -0.85 -0.72 -0.71 -0.49 -0.36 1.55 1.91 1.98 2.17 2.83 2.96 3.08 3.20
0.4 of the way from X to U: -1.02 -0.99 -0.97 -0.89 -0.70 -0.69 -0.50 -0.36 1.61 1.89 2.05 2.26 2.90 2.97 3.09 3.13
0.6 of the way from X to U: -0.97 -0.97 -0.95 -0.91 -0.67 -0.66 -0.53 -0.39 1.69 1.88 2.17 2.38 2.93 2.96 3.02 3.17
0.8 of the way from X to U: -0.96 -0.96 -0.93 -0.90 -0.64 -0.59 -0.56 -0.44 1.77 1.86 2.33 2.49 2.80 2.83 3.15 3.22
0.2 of the way from Y to T: -0.50 -0.46 -0.41 -0.41 -0.40 -0.31 -0.23 -0.11 1.29 1.47 1.91 1.95 2.17 2.57 2.76 3.18
0.4 of the way from Y to T: -0.51 -0.51 -0.41 -0.40 -0.40 -0.39 -0.25 -0.14 1.35 1.53 1.88 1.94 2.13 2.50 2.86 3.15
0.6 of the way from Y to T: -0.61 -0.53 -0.44 -0.42 -0.41 -0.40 -0.25 -0.18 1.45 1.59 1.84 1.92 2.10 2.40 2.96 3.09
0.8 of the way from Y to T: -0.60 -0.55 -0.47 -0.47 -0.41 -0.41 -0.23 -0.20 1.53 1.61 1.83 1.90 2.11 2.29 2.98 3.03
0.2 of the way from S to R: -1.11 -1.03 -0.95 -0.84 -0.80 -0.68 -0.55 -0.37 1.59 1.61 2.05 2.64 2.88 2.94 2.99 3.03
0.4 of the way from S to R: -1.10 -1.02 -0.97 -0.83 -0.79 -0.65 -0.55 -0.37 1.63 1.65 2.15 2.64 2.83 3.03 3.04 3.08
0.6 of the way from S to R: -1.02 -0.99 -0.96 -0.87 -0.73 -0.62 -0.55 -0.39 1.70 1.71 2.29 2.64 2.78 3.08 3.11 3.15
0.8 of the way from S to R: -0.98 -0.98 -0.95 -0.90 -0.66 -0.57 -0.56 -0.43 1.75 1.76 2.47 2.64 2.73 2.90 3.20 3.23
The bands nearest the valence top, in eV from it, for the down spin:
Γ: -0.66 -0.58 -0.41 -0.40 -0.36 -0.36 -0.17 -0.09 1.23 1.66 1.77 2.06 2.23 2.26 2.36 2.43
X: -1.12 -1.03 -1.02 -0.89 -0.77 -0.71 -0.49 -0.38 1.46 1.84 1.92 2.03 2.38 2.40 2.41 2.42
S: -1.13 -1.07 -0.95 -0.87 -0.82 -0.72 -0.54 -0.39 1.47 1.59 1.95 2.31 2.40 2.41 2.41 2.42
Y: -0.59 -0.46 -0.43 -0.41 -0.41 -0.30 -0.26 -0.14 1.31 1.46 1.91 1.97 2.22 2.26 2.37 2.43
Z: -0.66 -0.66 -0.48 -0.48 -0.40 -0.40 -0.19 -0.19 1.59 1.59 1.92 1.92 2.20 2.20 2.37 2.37
U: -0.99 -0.99 -0.92 -0.92 -0.57 -0.57 -0.56 -0.56 1.78 1.78 2.24 2.24 2.41 2.41 2.43 2.43
R: -0.99 -0.99 -0.92 -0.92 -0.59 -0.59 -0.54 -0.54 1.73 1.73 2.33 2.33 2.40 2.40 2.43 2.43
T: -0.64 -0.64 -0.51 -0.51 -0.41 -0.41 -0.25 -0.25 1.58 1.58 1.89 1.89 2.19 2.19 2.36 2.36
0.2 of the way from Γ to X: -0.72 -0.64 -0.55 -0.55 -0.39 -0.35 -0.18 -0.08 1.64 1.90 2.00 2.23 2.29 2.31 2.39 2.42
0.4 of the way from Γ to X: -0.92 -0.76 -0.58 -0.54 -0.49 -0.41 -0.31 -0.16 2.07 2.18 2.29 2.29 2.38 2.41 2.42 2.46
0.6 of the way from Γ to X: -1.01 -0.86 -0.85 -0.76 -0.59 -0.52 -0.38 -0.34 1.88 2.20 2.21 2.36 2.41 2.42 2.43 2.45
0.8 of the way from Γ to X: -1.07 -1.04 -0.95 -0.92 -0.76 -0.60 -0.51 -0.35 1.59 1.96 2.10 2.21 2.38 2.41 2.41 2.42
0.2 of the way from X to S: -1.13 -1.03 -1.01 -0.88 -0.76 -0.73 -0.49 -0.38 1.46 1.79 1.93 2.07 2.39 2.40 2.41 2.42
0.4 of the way from X to S: -1.11 -1.04 -1.00 -0.88 -0.75 -0.75 -0.50 -0.39 1.46 1.71 1.94 2.16 2.39 2.40 2.41 2.42
0.6 of the way from X to S: -1.10 -1.05 -0.97 -0.88 -0.78 -0.74 -0.52 -0.39 1.46 1.65 1.95 2.24 2.39 2.40 2.41 2.42
0.8 of the way from X to S: -1.11 -1.06 -0.95 -0.87 -0.81 -0.72 -0.53 -0.39 1.47 1.61 1.95 2.30 2.40 2.40 2.41 2.42
0.2 of the way from S to Y: -1.08 -1.04 -1.01 -0.87 -0.81 -0.56 -0.56 -0.35 1.60 1.77 2.19 2.31 2.40 2.41 2.41 2.43
0.4 of the way from S to Y: -1.03 -0.94 -0.80 -0.69 -0.62 -0.48 -0.40 -0.29 1.88 2.15 2.30 2.36 2.40 2.40 2.42 2.46
0.6 of the way from S to Y: -0.94 -0.72 -0.70 -0.51 -0.40 -0.38 -0.24 -0.23 2.07 2.18 2.27 2.32 2.39 2.40 2.41 2.46
0.8 of the way from S to Y: -0.65 -0.62 -0.61 -0.44 -0.41 -0.27 -0.20 -0.15 1.68 1.78 2.07 2.20 2.29 2.29 2.41 2.42
0.2 of the way from Y to Γ: -0.59 -0.50 -0.42 -0.41 -0.41 -0.30 -0.24 -0.14 1.30 1.48 1.89 1.98 2.23 2.26 2.37 2.43
0.4 of the way from Y to Γ: -0.59 -0.57 -0.41 -0.41 -0.41 -0.31 -0.20 -0.13 1.27 1.53 1.86 2.01 2.23 2.26 2.37 2.43
0.6 of the way from Y to Γ: -0.63 -0.59 -0.41 -0.40 -0.40 -0.32 -0.18 -0.12 1.25 1.58 1.83 2.03 2.23 2.26 2.36 2.43
0.8 of the way from Y to Γ: -0.66 -0.58 -0.41 -0.40 -0.38 -0.34 -0.17 -0.10 1.24 1.64 1.79 2.05 2.23 2.26 2.36 2.43
0.2 of the way from Γ to Z: -0.68 -0.59 -0.41 -0.40 -0.38 -0.36 -0.18 -0.09 1.25 1.67 1.78 2.04 2.23 2.26 2.36 2.42
0.4 of the way from Γ to Z: -0.71 -0.60 -0.41 -0.40 -0.40 -0.38 -0.20 -0.11 1.32 1.68 1.81 2.00 2.22 2.26 2.36 2.41
0.6 of the way from Γ to Z: -0.69 -0.61 -0.44 -0.42 -0.40 -0.40 -0.21 -0.14 1.41 1.68 1.86 1.96 2.20 2.24 2.35 2.40
0.8 of the way from Γ to Z: -0.68 -0.63 -0.47 -0.46 -0.40 -0.40 -0.21 -0.17 1.50 1.65 1.90 1.93 2.19 2.22 2.36 2.38
0.2 of the way from Z to U: -0.74 -0.74 -0.65 -0.65 -0.38 -0.38 -0.13 -0.13 1.92 1.92 2.07 2.07 2.25 2.25 2.38 2.38
0.4 of the way from Z to U: -0.81 -0.81 -0.64 -0.64 -0.40 -0.40 -0.18 -0.18 2.15 2.15 2.30 2.30 2.36 2.36 2.44 2.44
0.6 of the way from Z to U: -0.88 -0.88 -0.68 -0.68 -0.53 -0.53 -0.35 -0.35 2.07 2.07 2.35 2.35 2.41 2.41 2.44 2.44
0.8 of the way from Z to U: -1.06 -1.06 -0.85 -0.85 -0.60 -0.60 -0.46 -0.46 1.91 1.91 2.28 2.28 2.41 2.41 2.43 2.43
0.2 of the way from U to R: -0.99 -0.99 -0.92 -0.92 -0.58 -0.58 -0.56 -0.56 1.78 1.78 2.25 2.25 2.41 2.41 2.43 2.43
0.4 of the way from U to R: -0.99 -0.99 -0.92 -0.92 -0.58 -0.58 -0.55 -0.55 1.76 1.76 2.27 2.27 2.41 2.41 2.43 2.43
0.6 of the way from U to R: -0.99 -0.99 -0.92 -0.92 -0.58 -0.58 -0.55 -0.55 1.75 1.75 2.30 2.30 2.40 2.40 2.43 2.43
0.8 of the way from U to R: -0.99 -0.99 -0.92 -0.92 -0.59 -0.59 -0.54 -0.54 1.74 1.74 2.32 2.32 2.40 2.40 2.43 2.43
0.2 of the way from R to T: -1.03 -1.03 -0.87 -0.87 -0.66 -0.66 -0.42 -0.42 1.87 1.87 2.34 2.34 2.40 2.40 2.43 2.43
0.4 of the way from R to T: -0.88 -0.88 -0.70 -0.70 -0.55 -0.55 -0.32 -0.32 2.08 2.08 2.36 2.36 2.39 2.39 2.44 2.44
0.6 of the way from R to T: -0.82 -0.82 -0.57 -0.57 -0.38 -0.38 -0.23 -0.23 2.16 2.16 2.30 2.30 2.36 2.36 2.44 2.44
0.8 of the way from R to T: -0.70 -0.70 -0.60 -0.60 -0.39 -0.39 -0.18 -0.18 1.92 1.92 2.06 2.06 2.25 2.25 2.38 2.38
0.2 of the way from T to Z: -0.64 -0.64 -0.51 -0.51 -0.41 -0.41 -0.24 -0.24 1.58 1.58 1.89 1.89 2.19 2.19 2.36 2.36
0.4 of the way from T to Z: -0.64 -0.64 -0.50 -0.50 -0.41 -0.41 -0.23 -0.23 1.59 1.59 1.90 1.90 2.19 2.19 2.36 2.36
0.6 of the way from T to Z: -0.65 -0.65 -0.49 -0.49 -0.40 -0.40 -0.21 -0.21 1.59 1.59 1.91 1.91 2.19 2.19 2.36 2.36
0.8 of the way from T to Z: -0.65 -0.65 -0.48 -0.48 -0.40 -0.40 -0.19 -0.19 1.59 1.59 1.92 1.92 2.20 2.20 2.37 2.37
0.2 of the way from X to U: -1.10 -1.02 -1.01 -0.90 -0.77 -0.71 -0.49 -0.38 1.48 1.86 1.90 2.06 2.38 2.40 2.41 2.42
0.4 of the way from X to U: -1.05 -1.02 -0.99 -0.92 -0.76 -0.69 -0.50 -0.39 1.54 1.88 1.93 2.13 2.38 2.41 2.41 2.42
0.6 of the way from X to U: -1.01 -1.00 -0.96 -0.92 -0.72 -0.66 -0.52 -0.42 1.62 1.86 2.03 2.21 2.38 2.41 2.42 2.42
0.8 of the way from X to U: -1.00 -0.98 -0.93 -0.91 -0.65 -0.61 -0.54 -0.48 1.71 1.83 2.15 2.26 2.39 2.42 2.42 2.42
0.2 of the way from Y to T: -0.59 -0.47 -0.43 -0.41 -0.41 -0.34 -0.27 -0.15 1.33 1.48 1.90 1.96 2.22 2.25 2.36 2.43
0.4 of the way from Y to T: -0.60 -0.52 -0.42 -0.42 -0.41 -0.41 -0.28 -0.17 1.39 1.53 1.89 1.95 2.21 2.25 2.36 2.41
0.6 of the way from Y to T: -0.62 -0.61 -0.46 -0.44 -0.41 -0.41 -0.28 -0.21 1.46 1.58 1.87 1.93 2.19 2.23 2.35 2.40
0.8 of the way from Y to T: -0.65 -0.62 -0.49 -0.48 -0.41 -0.41 -0.26 -0.24 1.53 1.60 1.87 1.91 2.18 2.21 2.35 2.38
0.2 of the way from S to R: -1.15 -1.06 -0.96 -0.84 -0.83 -0.72 -0.54 -0.39 1.49 1.61 1.98 2.32 2.40 2.41 2.41 2.42
0.4 of the way from S to R: -1.14 -1.04 -0.96 -0.85 -0.79 -0.70 -0.54 -0.39 1.55 1.64 2.05 2.32 2.40 2.41 2.41 2.42
0.6 of the way from S to R: -1.05 -1.02 -0.96 -0.87 -0.72 -0.67 -0.54 -0.42 1.62 1.69 2.16 2.33 2.40 2.41 2.41 2.42
0.8 of the way from S to R: -1.01 -1.00 -0.94 -0.90 -0.65 -0.61 -0.55 -0.47 1.69 1.73 2.27 2.33 2.39 2.41 2.42 2.43
The density of states per eV and atom, smeared by 0.1 eV, against the energy in eV from the valence top. An orbital's share counts only what lies in the atoms' spheres. Energies with no states are left out. Columns: total, S p, Sn s, Sn p, Gd d, Gd f, Tl s, Tl p, up, down.
-7.8: 0.01 0.00 0.00 0.00 0.00 0.00 0.00 0.00 0.00 0.00
-7.6: 0.09 0.01 0.02 0.00 0.00 0.00 0.00 0.00 0.04 0.04
-7.4: 0.11 0.01 0.03 0.00 0.00 0.00 0.00 0.00 0.05 0.05
-7.2: 0.22 0.02 0.06 0.00 0.00 0.00 0.00 0.00 0.12 0.11
-7.0: 0.32 0.03 0.08 0.00 0.00 0.00 0.01 0.00 0.16 0.16
-6.8: 0.17 0.01 0.04 0.00 0.00 0.00 0.01 0.00 0.08 0.09
-6.6: 0.14 0.01 0.03 0.00 0.00 0.00 0.00 0.00 0.07 0.07
-6.4: 0.21 0.02 0.04 0.00 0.00 0.00 0.01 0.00 0.11 0.10
-6.2: 0.14 0.01 0.02 0.00 0.00 0.00 0.01 0.00 0.06 0.07
-6.0: 0.02 0.00 0.00 0.00 0.00 0.00 0.00 0.00 0.01 0.01
-5.8: 0.08 0.00 0.00 0.00 0.00 0.00 0.02 0.00 0.04 0.04
-5.6: 0.15 0.01 0.00 0.00 0.00 0.00 0.05 0.00 0.08 0.08
-5.4: 0.18 0.01 0.00 0.00 0.00 0.00 0.06 0.00 0.10 0.09
-5.2: 0.50 0.03 0.00 0.01 0.00 0.01 0.17 0.00 0.26 0.24
-5.0: 0.32 0.03 0.00 0.01 0.00 0.01 0.09 0.00 0.16 0.16
-4.8: 0.84 0.04 0.00 0.02 0.00 0.52 0.05 0.00 0.71 0.13
-4.6: 3.86 0.05 0.00 0.02 0.00 3.44 0.02 0.00 3.73 0.12
-4.4: 1.15 0.06 0.00 0.03 0.00 0.79 0.01 0.00 0.96 0.18
-4.2: 0.57 0.09 0.00 0.05 0.01 0.04 0.02 0.00 0.30 0.27
-4.0: 0.59 0.10 0.00 0.05 0.01 0.02 0.02 0.00 0.31 0.28
-3.8: 0.55 0.10 0.00 0.04 0.01 0.01 0.02 0.00 0.28 0.28
-3.6: 0.55 0.10 0.00 0.04 0.01 0.01 0.02 0.00 0.29 0.27
-3.4: 0.61 0.11 0.00 0.04 0.01 0.01 0.01 0.00 0.29 0.32
-3.2: 0.54 0.10 0.00 0.04 0.01 0.01 0.02 0.00 0.27 0.28
-3.0: 0.67 0.14 0.00 0.06 0.01 0.01 0.01 0.00 0.34 0.33
-2.8: 0.68 0.14 0.00 0.04 0.01 0.01 0.01 0.00 0.38 0.31
-2.6: 0.79 0.17 0.00 0.02 0.02 0.01 0.01 0.01 0.40 0.39
-2.4: 0.76 0.16 0.00 0.02 0.02 0.01 0.01 0.01 0.36 0.40
-2.2: 0.74 0.16 0.00 0.01 0.02 0.01 0.01 0.01 0.36 0.38
-2.0: 0.87 0.20 0.00 0.01 0.02 0.01 0.01 0.01 0.43 0.44
-1.8: 0.86 0.20 0.00 0.01 0.02 0.01 0.01 0.01 0.42 0.44
-1.6: 0.90 0.22 0.00 0.01 0.02 0.01 0.01 0.01 0.44 0.46
-1.4: 0.87 0.22 0.00 0.01 0.02 0.01 0.01 0.01 0.43 0.45
-1.2: 0.89 0.22 0.00 0.01 0.02 0.01 0.02 0.01 0.45 0.44
-1.0: 0.92 0.23 0.00 0.01 0.01 0.01 0.03 0.01 0.44 0.47
-0.8: 0.79 0.20 0.00 0.01 0.01 0.01 0.04 0.01 0.40 0.40
-0.6: 0.74 0.19 0.00 0.01 0.01 0.01 0.05 0.00 0.37 0.36
-0.4: 0.71 0.19 0.00 0.01 0.01 0.01 0.03 0.00 0.35 0.36
-0.2: 0.39 0.10 0.00 0.00 0.00 0.00 0.02 0.00 0.20 0.19
0.0: 0.09 0.03 0.00 0.00 0.00 0.00 0.01 0.00 0.06 0.03
1.2: 0.02 0.00 0.00 0.00 0.00 0.00 0.00 0.00 0.01 0.01
1.4: 0.04 0.01 0.01 0.00 0.00 0.00 0.00 0.00 0.02 0.03
1.6: 0.11 0.01 0.02 0.00 0.00 0.00 0.00 0.00 0.05 0.06
1.8: 0.17 0.02 0.02 0.00 0.00 0.01 0.00 0.01 0.08 0.09
2.0: 0.30 0.03 0.03 0.00 0.01 0.04 0.00 0.01 0.11 0.18
2.2: 0.58 0.05 0.05 0.01 0.02 0.20 0.00 0.01 0.21 0.38
2.4: 1.87 0.04 0.03 0.01 0.01 1.52 0.00 0.01 0.14 1.73
2.6: 2.78 0.04 0.02 0.01 0.02 2.37 0.00 0.02 0.18 2.60
2.8: 0.85 0.04 0.02 0.01 0.02 0.46 0.00 0.04 0.21 0.64
3.0: 0.42 0.03 0.02 0.01 0.02 0.08 0.00 0.03 0.17 0.26
3.2: 0.30 0.02 0.01 0.01 0.03 0.01 0.00 0.03 0.19 0.11
3.4: 0.54 0.03 0.01 0.02 0.06 0.02 0.01 0.06 0.30 0.24
3.6: 0.54 0.03 0.00 0.02 0.08 0.01 0.00 0.05 0.33 0.22
3.8: 0.53 0.03 0.00 0.02 0.08 0.01 0.00 0.05 0.30 0.23
4.0: 0.55 0.02 0.00 0.02 0.10 0.01 0.00 0.04 0.36 0.19
4.2: 0.62 0.03 0.00 0.03 0.12 0.01 0.00 0.04 0.40 0.22
4.4: 0.79 0.03 0.00 0.05 0.14 0.01 0.01 0.06 0.43 0.36
4.6: 0.80 0.04 0.00 0.05 0.14 0.01 0.00 0.05 0.42 0.38
4.8: 0.84 0.04 0.00 0.06 0.16 0.01 0.00 0.05 0.40 0.44
5.0: 0.80 0.04 0.00 0.06 0.15 0.01 0.00 0.05 0.41 0.39
5.2: 0.80 0.04 0.00 0.07 0.14 0.01 0.00 0.05 0.35 0.44
5.4: 0.84 0.05 0.00 0.07 0.15 0.01 0.00 0.05 0.40 0.44
5.6: 0.74 0.04 0.00 0.07 0.14 0.00 0.00 0.05 0.40 0.35
5.8: 0.71 0.04 0.00 0.06 0.12 0.00 0.00 0.05 0.34 0.37
6.0: 0.74 0.05 0.00 0.07 0.12 0.00 0.00 0.06 0.33 0.41
6.2: 0.72 0.05 0.00 0.06 0.12 0.00 0.00 0.05 0.35 0.37
6.4: 0.68 0.05 0.00 0.06 0.10 0.00 0.00 0.05 0.28 0.41
6.6: 0.65 0.05 0.00 0.06 0.09 0.00 0.00 0.06 0.30 0.35
6.8: 0.53 0.04 0.00 0.05 0.07 0.00 0.00 0.04 0.28 0.24

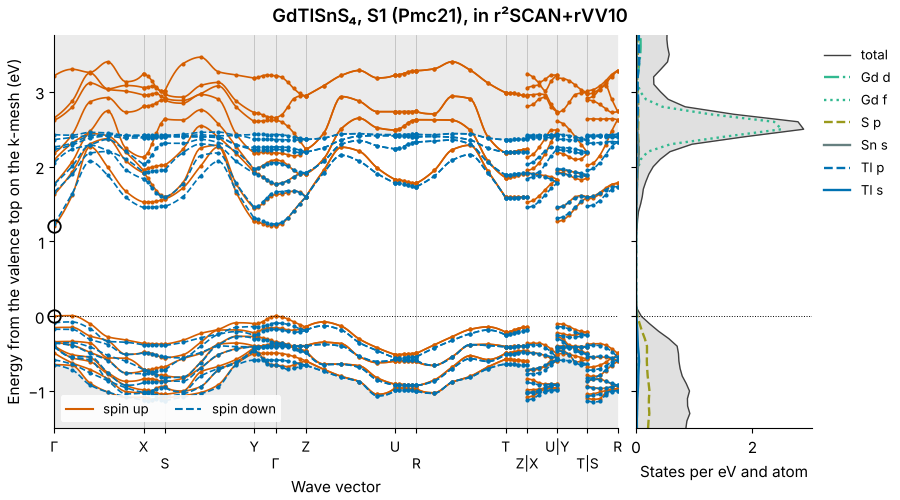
Bands and density of states of S1, in its cell of 28 atoms. The gap is 1.21 eV and direct. The valence top lies at Γ with most weight on S p, and the conduction bottom at Γ with most on Sn s. Dots are calculated levels and lines join them in order of energy; only 16 bands round the valence top were kept for each spin, and any others lie in the grey areas. Rings mark the band edges.

S10, an ordered state of polymorph S9, has 28 atoms in the cell that was calculated.
Its relaxation, from the learned potential's structure, with the volume in Å³/atom, the pressure in GPa, the largest force in eV/Å and the energy in meV/atom above the last step's:
23.527 +1.48 0.127 +2.72
24.000 +0.45 0.173 +1.10
24.253 -0.48 0.078 +0.83
23.998 -0.10 0.100 +0.21
23.910 +0.17 0.172 -0.04
23.984 0.00 0.101 -0.04
23.987 +0.13 0.246 +0.82
23.998 +0.02 0.047 0.00
The relaxation didn't finish. Its last structure:
Pmc21; a 3.848, b 15.386, c 11.343, α 90.0, β 90.0, γ 90.0
Gd 2a 0.000 0.847 0.394
Gd 2a 0.000 0.091 0.234
Tl 2a 0.000 0.339 0.443
Tl 2a 0.000 0.547 0.244
Sn 2b 0.500 0.637 0.547
Sn 2b 0.500 0.880 0.066
S 2b 0.500 0.815 0.864
S 2a 0.000 0.327 0.172
S 2b 0.500 0.705 0.358
S 2b 0.500 0.851 0.573
S 2b 0.500 0.047 0.771
S 2a 0.000 0.785 0.148
S 2a 0.000 0.983 0.010
S 2b 0.500 0.517 0.029
Gd has 8 S at 2.80–3.34 Å; Tl has 5 or 6 S at 3.01–3.49 Å; Sn has 4 or 6 S at 2.37–2.59 Å.
By those neighbours, the Gd polyhedra share corners and faces with one another and form sheets; the Tl polyhedra share corners and edges with one another and form sheets; the Sn polyhedra share corners and edges with one another and form chains. All the bonds between cations and anions together form a three-dimensional network.

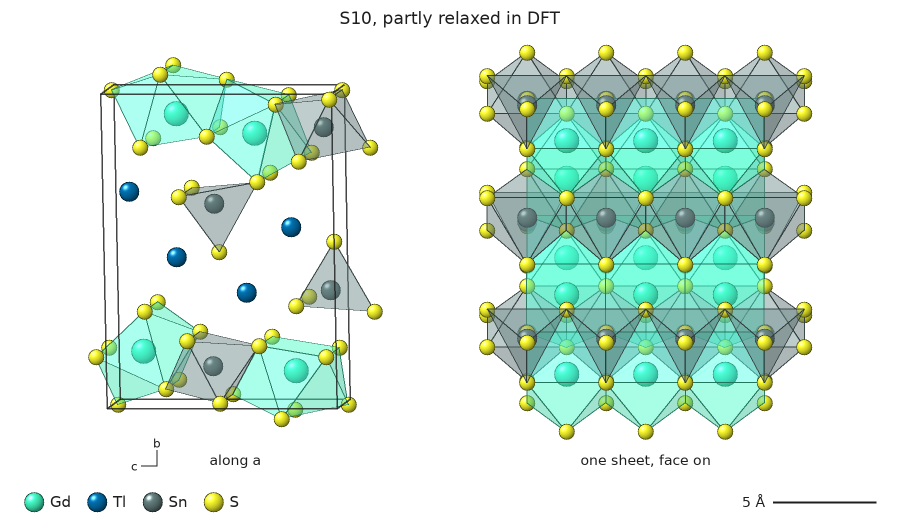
S10, partly relaxed in DFT, seen along a (left) and as one sheet, face on (right), with its conventional cell outlined. Polyhedra are drawn round Gd and Sn, and the bonds of Tl are left out.

Volume 23.98 Å³/atom. Energy +6.7 meV/atom above DFT's lowest, where the learned potential had +7.3 above its own lowest of these.
On the final k-mesh, 6×2×2, the largest force is 0.066 eV/Å.
The gap is 1.08 eV, and direct to within 0.005 eV.
The valence top lies at Y in the down spin, and is, by the weights at the k-mesh's own edge, 67% S p and 21% Tl s. Its inverse masses along x, y and z are 0.85, 0.37 and 4.23 per electron mass.
The conduction bottom lies at Y in the up spin, and is, by the weights at the k-mesh's own edge, 38% Sn s, 28% S p, 11% S s, 10% Gd d and 5% Sn p. Its inverse masses along x, y and z are 2.71, 3.67 and 0.43 per electron mass.
The net moment's size is 28.00 μB for the 28 atoms, with Gd 6.44 in the atoms' spheres.
The relaxation and the bands in r²SCAN+rVV10 took 10512 s on 60 CPU cores (Intel(R) Xeon(R) Processor).
The bands nearest the valence top, in eV from it, for the up spin:
Γ: -0.68 -0.65 -0.62 -0.58 -0.57 -0.45 -0.20 -0.08 1.11 1.36 1.85 1.95 2.02 2.26 2.70 2.81
X: -1.25 -1.21 -1.00 -0.98 -0.78 -0.60 -0.48 -0.39 1.52 1.66 1.85 1.96 2.34 2.67 3.15 3.31
S: -1.24 -1.11 -1.06 -0.97 -0.90 -0.71 -0.63 -0.35 1.27 1.62 2.01 2.40 2.48 2.71 2.81 3.20
Y: -0.73 -0.70 -0.62 -0.54 -0.52 -0.37 -0.08 0.00 1.08 1.27 1.75 1.97 2.06 2.39 2.57 2.85
Z: -0.78 -0.78 -0.59 -0.59 -0.53 -0.53 -0.27 -0.27 1.49 1.49 1.77 1.77 2.04 2.05 2.58 2.58
U: -1.30 -1.30 -0.96 -0.96 -0.64 -0.64 -0.63 -0.63 1.79 1.79 2.32 2.32 2.66 2.67 3.00 3.00
R: -1.20 -1.20 -1.02 -1.01 -0.69 -0.69 -0.60 -0.60 1.71 1.71 2.45 2.45 2.68 2.68 3.13 3.13
T: -0.77 -0.77 -0.65 -0.65 -0.59 -0.59 -0.15 -0.15 1.50 1.50 1.63 1.63 2.08 2.08 2.74 2.75
0.5 of the way from Γ to X: -1.10 -0.99 -0.94 -0.73 -0.63 -0.41 -0.33 -0.24 1.97 2.20 2.29 2.52 2.74 3.04 3.17 3.29
0.5 of the way from X to S: -1.21 -1.20 -1.02 -0.97 -0.84 -0.61 -0.60 -0.36 1.37 1.62 1.99 2.11 2.41 2.72 3.05 3.16
0.5 of the way from S to Y: -1.01 -0.97 -0.90 -0.71 -0.54 -0.49 -0.29 -0.21 2.03 2.22 2.26 2.47 2.80 2.98 3.23 3.26
0.5 of the way from Y to Γ: -0.71 -0.70 -0.62 -0.57 -0.55 -0.30 -0.16 -0.07 1.10 1.32 1.79 1.96 2.04 2.33 2.62 2.83
0.5 of the way from Γ to Z: -0.77 -0.72 -0.61 -0.57 -0.52 -0.43 -0.27 -0.18 1.25 1.49 1.74 1.89 2.04 2.21 2.66 2.67
0.5 of the way from Z to U: -0.94 -0.94 -0.75 -0.75 -0.42 -0.42 -0.30 -0.30 2.07 2.07 2.37 2.37 2.97 2.97 3.00 3.00
0.5 of the way from U to R: -1.25 -1.25 -0.99 -0.99 -0.67 -0.67 -0.62 -0.62 1.75 1.75 2.39 2.39 2.67 2.67 3.06 3.06
0.5 of the way from R to T: -0.88 -0.88 -0.75 -0.75 -0.47 -0.47 -0.25 -0.25 2.07 2.07 2.40 2.40 2.85 2.85 3.12 3.12
0.5 of the way from T to Z: -0.78 -0.78 -0.60 -0.60 -0.59 -0.59 -0.20 -0.20 1.49 1.49 1.70 1.70 2.06 2.06 2.66 2.66
0.5 of the way from X to U: -1.24 -1.19 -1.08 -0.98 -0.73 -0.58 -0.55 -0.49 1.67 1.72 1.94 2.16 2.55 2.68 3.11 3.19
0.5 of the way from Y to T: -0.75 -0.73 -0.61 -0.56 -0.55 -0.48 -0.17 -0.06 1.25 1.35 1.72 1.92 1.96 2.26 2.70 2.90
0.5 of the way from S to R: -1.19 -1.17 -1.08 -1.01 -0.82 -0.67 -0.61 -0.45 1.43 1.71 2.18 2.39 2.64 2.70 2.96 3.19
The bands nearest the valence top, in eV from it, for the down spin:
Γ: -0.75 -0.65 -0.62 -0.59 -0.57 -0.45 -0.27 -0.10 1.14 1.39 1.81 1.96 2.01 2.03 2.14 2.19
X: -1.25 -1.22 -1.04 -1.03 -0.86 -0.64 -0.52 -0.39 1.40 1.63 1.76 1.93 2.16 2.17 2.17 2.19
S: -1.32 -1.09 -1.07 -1.05 -0.97 -0.72 -0.66 -0.35 1.18 1.61 1.96 2.08 2.16 2.17 2.18 2.19
Y: -0.79 -0.73 -0.62 -0.57 -0.55 -0.39 -0.11 0.00 1.09 1.32 1.77 1.98 2.00 2.04 2.14 2.19
Z: -0.84 -0.83 -0.59 -0.59 -0.58 -0.58 -0.24 -0.24 1.48 1.49 1.79 1.80 1.99 1.99 2.13 2.13
U: -1.32 -1.32 -0.97 -0.97 -0.70 -0.70 -0.62 -0.61 1.71 1.71 2.04 2.04 2.18 2.18 2.20 2.20
R: -1.23 -1.23 -1.02 -1.02 -0.76 -0.76 -0.60 -0.60 1.64 1.64 2.14 2.14 2.18 2.18 2.20 2.20
T: -0.82 -0.82 -0.67 -0.67 -0.59 -0.59 -0.17 -0.16 1.48 1.48 1.72 1.72 2.01 2.01 2.13 2.13
0.5 of the way from Γ to X: -1.10 -1.02 -0.95 -0.74 -0.66 -0.42 -0.36 -0.30 1.78 1.98 2.07 2.13 2.17 2.18 2.20 2.22
0.5 of the way from X to S: -1.25 -1.19 -1.05 -1.03 -0.92 -0.65 -0.62 -0.36 1.27 1.61 1.93 1.97 2.16 2.17 2.17 2.19
0.5 of the way from S to Y: -1.02 -1.01 -0.92 -0.72 -0.57 -0.51 -0.32 -0.27 1.81 1.98 2.09 2.13 2.17 2.18 2.21 2.22
0.5 of the way from Y to Γ: -0.77 -0.74 -0.62 -0.59 -0.56 -0.34 -0.17 -0.10 1.12 1.36 1.79 1.96 2.01 2.04 2.14 2.19
0.5 of the way from Γ to Z: -0.79 -0.78 -0.61 -0.58 -0.55 -0.46 -0.28 -0.18 1.26 1.49 1.75 1.93 2.00 2.02 2.13 2.17
0.5 of the way from Z to U: -0.94 -0.93 -0.78 -0.78 -0.42 -0.42 -0.36 -0.36 1.91 1.91 2.12 2.12 2.17 2.17 2.20 2.20
0.5 of the way from U to R: -1.28 -1.27 -1.00 -1.00 -0.73 -0.73 -0.61 -0.60 1.67 1.67 2.09 2.09 2.18 2.18 2.20 2.20
0.5 of the way from R to T: -0.89 -0.89 -0.79 -0.79 -0.48 -0.48 -0.30 -0.30 1.91 1.91 2.11 2.11 2.16 2.16 2.21 2.21
0.5 of the way from T to Z: -0.83 -0.83 -0.63 -0.63 -0.59 -0.59 -0.20 -0.20 1.48 1.48 1.75 1.76 2.00 2.00 2.13 2.13
0.5 of the way from X to U: -1.27 -1.22 -1.08 -1.00 -0.81 -0.63 -0.56 -0.49 1.54 1.67 1.83 2.05 2.17 2.17 2.18 2.19
0.5 of the way from Y to T: -0.80 -0.75 -0.61 -0.60 -0.56 -0.50 -0.20 -0.06 1.25 1.39 1.76 1.89 2.00 2.03 2.13 2.16
0.5 of the way from S to R: -1.24 -1.21 -1.08 -1.02 -0.89 -0.68 -0.66 -0.45 1.34 1.68 2.08 2.09 2.16 2.18 2.18 2.20
The density of states per eV and atom, smeared by 0.1 eV, against the energy in eV from the valence top. An orbital's share counts only what lies in the atoms' spheres. Energies with no states are left out. Columns: total, S p, Sn s, Sn p, Gd d, Gd f, Tl s, Tl p, up, down.
-7.8: 0.03 0.00 0.01 0.00 0.00 0.00 0.00 0.00 0.01 0.01
-7.6: 0.14 0.01 0.04 0.00 0.00 0.00 0.00 0.00 0.07 0.07
-7.4: 0.13 0.01 0.03 0.00 0.00 0.00 0.00 0.00 0.07 0.06
-7.2: 0.37 0.03 0.09 0.00 0.00 0.00 0.01 0.00 0.19 0.18
-7.0: 0.19 0.02 0.04 0.00 0.00 0.00 0.01 0.00 0.09 0.10
-6.8: 0.17 0.01 0.03 0.00 0.00 0.00 0.01 0.00 0.09 0.09
-6.6: 0.16 0.01 0.04 0.00 0.00 0.00 0.00 0.00 0.09 0.08
-6.4: 0.16 0.01 0.03 0.00 0.00 0.00 0.00 0.00 0.08 0.08
-6.2: 0.05 0.00 0.01 0.00 0.00 0.00 0.00 0.00 0.02 0.03
-6.0: 0.03 0.00 0.00 0.00 0.00 0.00 0.00 0.00 0.01 0.01
-5.8: 0.06 0.00 0.00 0.00 0.00 0.00 0.02 0.00 0.03 0.03
-5.6: 0.20 0.01 0.00 0.00 0.00 0.00 0.07 0.00 0.11 0.09
-5.4: 0.61 0.04 0.01 0.01 0.00 0.01 0.21 0.00 0.31 0.30
-5.2: 0.29 0.02 0.00 0.01 0.00 0.02 0.09 0.00 0.14 0.14
-5.0: 1.32 0.03 0.00 0.02 0.00 1.01 0.05 0.00 1.20 0.11
-4.8: 3.76 0.04 0.00 0.02 0.00 3.39 0.03 0.00 3.65 0.11
-4.6: 0.72 0.06 0.00 0.03 0.00 0.37 0.01 0.00 0.54 0.18
-4.4: 0.55 0.09 0.00 0.05 0.01 0.03 0.02 0.00 0.28 0.27
-4.2: 0.58 0.10 0.00 0.05 0.01 0.02 0.02 0.00 0.31 0.27
-4.0: 0.55 0.10 0.00 0.05 0.01 0.01 0.01 0.00 0.28 0.27
-3.8: 0.59 0.10 0.00 0.05 0.01 0.01 0.02 0.00 0.30 0.29
-3.6: 0.58 0.11 0.00 0.05 0.01 0.01 0.01 0.00 0.28 0.30
-3.4: 0.57 0.11 0.00 0.04 0.01 0.01 0.01 0.00 0.28 0.29
-3.2: 0.58 0.11 0.00 0.05 0.01 0.00 0.01 0.00 0.30 0.27
-3.0: 0.77 0.16 0.00 0.04 0.01 0.01 0.02 0.01 0.41 0.37
-2.8: 0.73 0.15 0.00 0.02 0.02 0.01 0.01 0.01 0.37 0.36
-2.6: 0.76 0.16 0.00 0.02 0.02 0.01 0.01 0.01 0.36 0.40
-2.4: 0.73 0.16 0.00 0.02 0.02 0.01 0.01 0.01 0.36 0.37
-2.2: 0.76 0.17 0.00 0.01 0.02 0.01 0.01 0.01 0.37 0.39
-2.0: 0.91 0.21 0.00 0.02 0.02 0.01 0.01 0.01 0.46 0.46
-1.8: 0.91 0.21 0.00 0.01 0.02 0.01 0.01 0.01 0.44 0.47
-1.6: 0.92 0.22 0.00 0.01 0.02 0.01 0.01 0.01 0.45 0.47
-1.4: 0.93 0.23 0.00 0.01 0.02 0.01 0.02 0.01 0.45 0.48
-1.2: 0.88 0.23 0.00 0.01 0.01 0.01 0.02 0.01 0.44 0.44
-1.0: 0.70 0.18 0.00 0.01 0.01 0.01 0.02 0.00 0.35 0.35
-0.8: 0.64 0.17 0.00 0.01 0.01 0.01 0.03 0.00 0.32 0.32
-0.6: 0.67 0.17 0.00 0.01 0.01 0.00 0.05 0.00 0.34 0.33
-0.4: 0.53 0.13 0.00 0.00 0.01 0.00 0.05 0.00 0.27 0.26
-0.2: 0.31 0.08 0.00 0.00 0.00 0.00 0.02 0.00 0.16 0.15
0.0: 0.07 0.02 0.00 0.00 0.00 0.00 0.01 0.00 0.04 0.03
1.0: 0.02 0.00 0.00 0.00 0.00 0.00 0.00 0.00 0.01 0.01
1.2: 0.04 0.00 0.01 0.00 0.00 0.00 0.00 0.00 0.02 0.02
1.4: 0.07 0.01 0.01 0.00 0.00 0.00 0.00 0.00 0.03 0.04
1.6: 0.15 0.02 0.02 0.00 0.00 0.01 0.00 0.00 0.06 0.09
1.8: 0.34 0.04 0.04 0.01 0.01 0.06 0.00 0.01 0.13 0.21
2.0: 0.66 0.04 0.04 0.01 0.02 0.30 0.00 0.01 0.21 0.45
2.2: 2.43 0.04 0.03 0.01 0.02 2.02 0.00 0.02 0.16 2.26
2.4: 2.38 0.04 0.03 0.01 0.02 1.97 0.00 0.02 0.17 2.21
2.6: 0.61 0.04 0.02 0.01 0.02 0.28 0.00 0.02 0.17 0.44
2.8: 0.39 0.03 0.02 0.01 0.02 0.04 0.00 0.04 0.19 0.20
3.0: 0.30 0.02 0.01 0.01 0.02 0.02 0.00 0.03 0.14 0.16
3.2: 0.39 0.02 0.00 0.01 0.05 0.01 0.00 0.04 0.27 0.11
3.4: 0.57 0.03 0.01 0.02 0.09 0.01 0.00 0.05 0.35 0.22
3.6: 0.61 0.03 0.00 0.03 0.10 0.01 0.00 0.05 0.38 0.23
3.8: 0.68 0.03 0.00 0.03 0.11 0.01 0.00 0.06 0.39 0.29
4.0: 0.63 0.03 0.00 0.03 0.13 0.01 0.00 0.04 0.42 0.22
4.2: 0.61 0.03 0.00 0.03 0.14 0.01 0.00 0.03 0.36 0.25
4.4: 0.73 0.03 0.00 0.04 0.16 0.01 0.00 0.04 0.35 0.38
4.6: 0.80 0.04 0.00 0.05 0.16 0.01 0.00 0.05 0.40 0.40
4.8: 0.86 0.04 0.00 0.06 0.17 0.01 0.00 0.06 0.40 0.47
5.0: 0.86 0.04 0.00 0.07 0.15 0.01 0.00 0.06 0.41 0.45
5.2: 0.82 0.05 0.00 0.07 0.14 0.00 0.00 0.07 0.39 0.44
5.4: 0.81 0.05 0.00 0.07 0.13 0.01 0.00 0.06 0.37 0.44

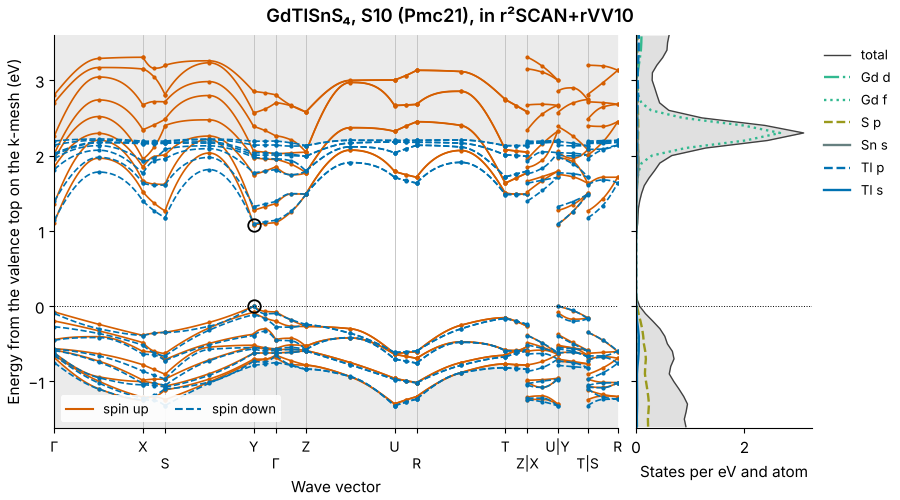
Bands and density of states of S10, in its cell of 28 atoms. The gap is 1.08 eV and direct. The valence top lies at Y with most weight on S p, and the conduction bottom at Y with most on Sn s. Dots are calculated levels and lines join them in order of energy; only 16 bands round the valence top were kept for each spin, and any others lie in the grey areas. Rings mark the band edges.

S14, an ordered state, has 56 atoms in the cell that was calculated.
The relaxation didn't finish. Its last structure:
P1; a 3.825, b 11.311, c 31.290, α 89.2, β 90.0, γ 90.0
Gd 0.469 0.570 0.301
Gd 0.468 0.068 0.454
Gd 0.468 0.732 0.421
Gd 0.469 0.233 0.335
Gd 0.470 0.556 0.798
Gd 0.470 0.047 0.949
Gd 0.470 0.709 0.918
Gd 0.470 0.218 0.831
Tl 0.976 0.236 0.092
Tl 0.469 0.048 0.212
Tl 0.469 0.762 0.161
Tl 0.471 0.508 0.045
Tl 0.465 0.226 0.600
Tl 0.471 0.020 0.710
Tl 0.471 0.728 0.652
Tl 0.465 0.525 0.543
Sn 0.976 0.464 0.183
Sn 0.969 0.902 0.318
Sn 0.967 0.918 0.061
Sn 0.968 0.398 0.436
Sn 0.968 0.418 0.691
Sn 0.969 0.883 0.816
Sn 0.969 0.924 0.561
Sn 0.969 0.381 0.935
S 0.969 0.107 0.287
S 0.467 0.787 0.052
S 0.969 0.619 0.235
S 0.968 0.601 0.467
S 0.969 0.390 0.301
S 0.968 0.193 0.402
S 0.970 0.089 0.015
S 0.469 0.827 0.271
S 0.468 0.955 0.370
S 0.468 0.452 0.384
S 0.968 0.003 0.130
S 0.468 0.317 0.484
S 0.972 0.579 0.120
S 0.969 0.694 0.353
S 0.476 0.326 0.185
S 0.968 0.890 0.453
S 0.970 0.089 0.785
S 0.469 0.795 0.547
S 0.970 0.601 0.729
S 0.970 0.582 0.967
S 0.970 0.378 0.799
S 0.970 0.176 0.898
S 0.967 0.109 0.523
S 0.470 0.806 0.768
S 0.469 0.933 0.867
S 0.469 0.439 0.883
S 0.970 0.962 0.635
S 0.469 0.297 0.981
S 0.966 0.459 0.617
S 0.970 0.676 0.850
S 0.468 0.289 0.706
S 0.970 0.867 0.950
Gd has 7 or 8 S at 2.78–3.32 Å (uncounted ones from 3.38); Tl has 2 to 8 S at 2.88–3.78 Å (uncounted ones from 3.64); Sn has 4 or 6 S at 2.36–2.60 Å.
By those neighbours, the Gd polyhedra share corners, edges and faces with one another and form sheets; the Tl polyhedra share corners, edges and faces with one another and form chains and sheets; the Sn polyhedra share corners and edges with one another and form chains. All the bonds between cations and anions together form a three-dimensional network.
Volume 24.17 Å³/atom. Energy +12.1 meV/atom above DFT's lowest, where the learned potential had +8.0 above its own lowest of these.
On the final k-mesh, 4×1×1, the largest force is 0.104 eV/Å.
The gap is 1.18 eV, and direct.
The valence top lies at k = (0.000, 0.000, 0.000) in the calculated cell's axes in the up spin, and is, by the weights at the k-mesh's own edge, 59% S p, 26% Tl s, 3% Gd d and 3% Sn p. Its inverse masses along x, y and z are -0.22, 0.27 and -0.49 per electron mass.
The conduction bottom lies at k = (0.000, 0.000, 0.000) in the calculated cell's axes in the up spin, and is, by the weights at the k-mesh's own edge, 35% Sn s, 26% S p, 11% S s, 8% Gd d and 8% Sn p. Its inverse masses along x, y and z are 4.34, 1.28 and -0.36 per electron mass.
The net moment's size is 56.00 μB for the 56 atoms, with Gd 6.44 in the atoms' spheres.
The relaxation and the bands in r²SCAN+rVV10 took 22006 s on 60 CPU cores (AMD EPYC).

S16, an ordered state, has 28 atoms in the cell that was calculated.
Its relaxation, from the learned potential's structure, with the volume in Å³/atom, the pressure in GPa, the largest force in eV/Å and the energy in meV/atom above the last step's:
23.773 +1.41 0.196 +2.17
24.251 +0.46 0.164 +0.58
24.449 -0.03 0.139 +0.06
24.223 +0.13 0.111 -0.19
23.929 +0.48 0.252 +1.05
24.033 +0.39 0.263 -0.01
24.139 +0.23 0.377 0.00
The relaxation didn't finish. Its last structure:
P1; a 3.810, b 11.317, c 15.737, α 88.5, β 90.0, γ 89.9
Gd 0.466 0.563 0.600
Gd 0.468 0.050 0.900
Gd 0.467 0.713 0.838
Gd 0.467 0.225 0.666
Tl 0.998 0.240 0.183
Tl 0.467 0.043 0.423
Tl 0.468 0.758 0.321
Tl 0.471 0.512 0.087
Sn 0.976 0.459 0.366
Sn 0.968 0.893 0.633
Sn 0.965 0.921 0.125
Sn 0.967 0.384 0.871
S 0.967 0.099 0.572
S 0.466 0.789 0.108
S 0.965 0.613 0.467
S 0.968 0.585 0.934
S 0.967 0.382 0.598
S 0.968 0.181 0.799
S 0.967 0.091 0.032
S 0.468 0.820 0.539
S 0.468 0.942 0.736
S 0.467 0.443 0.768
S 0.965 0.007 0.261
S 0.467 0.300 0.964
S 0.972 0.575 0.240
S 0.967 0.683 0.703
S 0.477 0.321 0.370
S 0.968 0.870 0.902
Gd has 7 or 8 S at 2.79–3.28 Å (uncounted ones from 3.36); Tl has 2 to 8 S at 2.88–3.52 Å (uncounted ones from 3.60); Sn has 4 or 6 S at 2.36–2.59 Å.
By those neighbours, the Gd polyhedra share corners, edges and faces with one another and form sheets; the Tl polyhedra share corners, edges and faces with one another and form chains; the Sn polyhedra share corners and edges with one another and form chains. All the bonds between cations and anions together form a three-dimensional network.

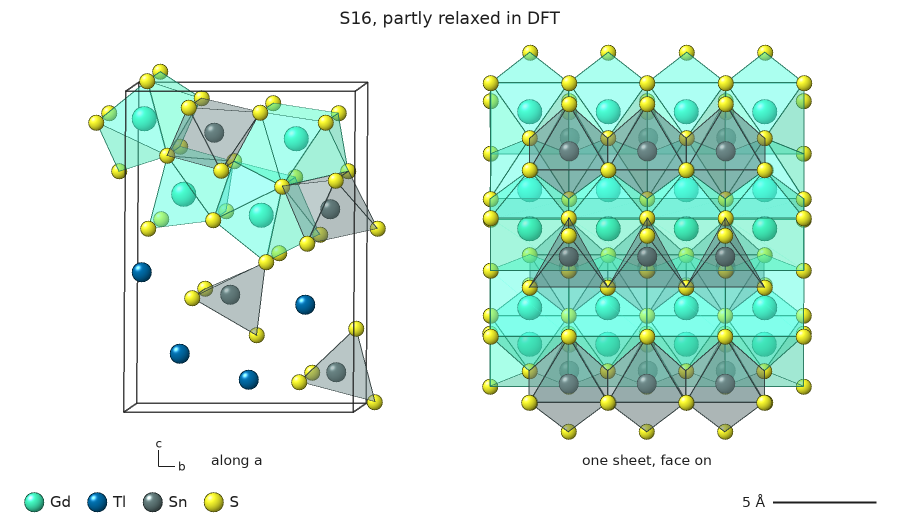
S16, partly relaxed in DFT, seen along a (left) and as one sheet, face on (right), with its conventional cell outlined. Polyhedra are drawn round Gd and Sn, and the bonds of Tl are left out.

Volume 24.22 Å³/atom. Energy +9.3 meV/atom above DFT's lowest, where the learned potential had +8.7 above its own lowest of these.
On the final k-mesh, 6×2×2, the largest force is 0.128 eV/Å.
The gap is 1.17 eV, and direct.
The valence top lies at Γ in the up spin, and is, by the weights at the k-mesh's own edge, 59% S p, 26% Tl s and 3% Sn p. Its inverse masses along x, y and z are -0.16, 0.33 and 1.21 per electron mass.
The conduction bottom lies at Γ in the up spin, and is, by the weights at the k-mesh's own edge, 36% Sn s, 26% S p, 11% S s, 7% Sn p and 7% Gd d. Its inverse masses along x, y and z are 4.44, 1.49 and 0.43 per electron mass.
The net moment's size is 28.00 μB for the 28 atoms, with Gd 6.45 in the atoms' spheres.
The relaxation and the bands in r²SCAN+rVV10 took 9606 s on 60 CPU cores (Intel(R) Xeon(R) Processor).
The bands nearest the valence top, in eV from it, for the up spin:
Γ: -0.64 -0.56 -0.45 -0.34 -0.33 -0.32 -0.20 0.00 1.17 1.53 1.72 2.01 2.12 2.50 2.68 3.21
X: -1.13 -1.07 -1.01 -0.90 -0.83 -0.67 -0.52 -0.45 1.30 1.48 1.84 1.99 2.65 2.96 3.06 3.13
Y: -0.57 -0.56 -0.47 -0.34 -0.33 -0.31 -0.19 -0.09 1.21 1.39 1.80 1.92 2.15 2.48 2.78 3.11
Z: -0.68 -0.65 -0.54 -0.48 -0.34 -0.32 -0.25 -0.04 1.38 1.67 1.77 1.84 2.14 2.20 2.87 2.95
R_2: -1.04 -1.03 -0.95 -0.79 -0.74 -0.58 -0.56 -0.53 1.28 1.62 1.84 2.46 2.61 2.71 3.08 3.31
T_2: -0.67 -0.64 -0.63 -0.41 -0.35 -0.32 -0.28 -0.11 1.40 1.66 1.75 1.76 2.08 2.18 2.80 2.97
U_2: -1.04 -0.96 -0.91 -0.81 -0.77 -0.59 -0.57 -0.51 1.31 1.67 1.92 2.31 2.52 2.69 3.06 3.23
V_2: -1.13 -1.03 -1.00 -0.98 -0.86 -0.75 -0.51 -0.43 1.25 1.52 1.56 2.47 2.76 2.84 3.05 3.17
0.5 of the way from Γ to X: -1.07 -0.79 -0.75 -0.70 -0.46 -0.36 -0.31 -0.20 2.06 2.37 2.39 2.57 2.90 3.05 3.10 3.25
0.5 of the way from Y to Γ: -0.62 -0.56 -0.47 -0.34 -0.33 -0.32 -0.18 -0.04 1.18 1.46 1.76 1.96 2.14 2.49 2.72 3.18
0.5 of the way from Γ to Z: -0.73 -0.59 -0.50 -0.42 -0.34 -0.32 -0.23 -0.02 1.26 1.61 1.77 1.91 2.08 2.40 2.83 3.06
0.5 of the way from R_2 to Γ: -0.96 -0.82 -0.75 -0.63 -0.45 -0.40 -0.28 -0.25 2.12 2.27 2.45 2.58 2.85 3.09 3.15 3.28
0.5 of the way from Γ to T_2: -0.70 -0.60 -0.46 -0.44 -0.34 -0.32 -0.29 -0.05 1.27 1.58 1.75 1.89 2.10 2.39 2.80 3.05
0.5 of the way from U_2 to Γ: -0.98 -0.81 -0.73 -0.67 -0.48 -0.40 -0.29 -0.22 2.09 2.30 2.46 2.59 2.81 3.07 3.15 3.23
0.5 of the way from Γ to V_2: -1.06 -0.79 -0.75 -0.70 -0.45 -0.36 -0.29 -0.21 2.07 2.35 2.40 2.57 2.90 3.02 3.12 3.27
The bands nearest the valence top, in eV from it, for the down spin:
Γ: -0.66 -0.64 -0.46 -0.37 -0.34 -0.33 -0.24 -0.05 1.19 1.56 1.71 1.98 2.16 2.19 2.30 2.35
X: -1.18 -1.08 -1.08 -0.93 -0.83 -0.69 -0.51 -0.47 1.30 1.41 1.74 1.92 2.30 2.33 2.35 2.36
Y: -0.66 -0.60 -0.48 -0.34 -0.33 -0.33 -0.23 -0.12 1.26 1.40 1.78 1.93 2.16 2.19 2.31 2.36
Z: -0.74 -0.72 -0.56 -0.50 -0.34 -0.32 -0.31 -0.07 1.37 1.67 1.79 1.86 2.12 2.14 2.29 2.30
R_2: -1.06 -1.02 -0.94 -0.78 -0.75 -0.63 -0.57 -0.56 1.30 1.59 1.74 2.21 2.28 2.32 2.35 2.36
T_2: -0.73 -0.71 -0.67 -0.44 -0.35 -0.32 -0.31 -0.14 1.39 1.66 1.78 1.81 2.11 2.14 2.29 2.30
U_2: -1.07 -0.96 -0.91 -0.80 -0.78 -0.63 -0.57 -0.55 1.32 1.63 1.81 2.10 2.23 2.34 2.35 2.36
V_2: -1.17 -1.04 -1.00 -0.98 -0.88 -0.80 -0.49 -0.45 1.27 1.42 1.54 2.22 2.33 2.33 2.33 2.35
0.5 of the way from Γ to X: -1.07 -0.84 -0.77 -0.70 -0.46 -0.40 -0.36 -0.24 1.92 2.15 2.19 2.28 2.34 2.35 2.36 2.39
0.5 of the way from Y to Γ: -0.66 -0.64 -0.50 -0.35 -0.34 -0.33 -0.23 -0.08 1.21 1.48 1.75 1.96 2.16 2.19 2.30 2.36
0.5 of the way from Γ to Z: -0.77 -0.68 -0.51 -0.44 -0.34 -0.32 -0.28 -0.06 1.27 1.62 1.76 1.92 2.14 2.18 2.29 2.33
0.5 of the way from R_2 to Γ: -0.96 -0.85 -0.78 -0.65 -0.45 -0.40 -0.33 -0.30 1.97 2.11 2.24 2.27 2.33 2.34 2.36 2.38
0.5 of the way from Γ to T_2: -0.71 -0.68 -0.48 -0.47 -0.34 -0.33 -0.32 -0.09 1.28 1.60 1.75 1.90 2.14 2.18 2.29 2.33
0.5 of the way from U_2 to Γ: -0.98 -0.84 -0.74 -0.69 -0.48 -0.42 -0.33 -0.27 1.96 2.13 2.23 2.28 2.33 2.34 2.36 2.38
0.5 of the way from Γ to V_2: -1.08 -0.82 -0.78 -0.70 -0.45 -0.40 -0.34 -0.25 1.92 2.15 2.21 2.28 2.33 2.34 2.36 2.39
The density of states per eV and atom, smeared by 0.1 eV, against the energy in eV from the valence top. An orbital's share counts only what lies in the atoms' spheres. Energies with no states are left out. Columns: total, S p, Sn s, Sn p, Gd d, Gd f, Tl s, Tl p, up, down.
-7.8: 0.02 0.00 0.01 0.00 0.00 0.00 0.00 0.00 0.01 0.01
-7.6: 0.09 0.01 0.02 0.00 0.00 0.00 0.00 0.00 0.05 0.05
-7.4: 0.12 0.01 0.03 0.00 0.00 0.00 0.00 0.00 0.06 0.06
-7.2: 0.27 0.02 0.07 0.00 0.00 0.00 0.00 0.00 0.14 0.13
-7.0: 0.28 0.02 0.07 0.00 0.00 0.00 0.01 0.00 0.14 0.14
-6.8: 0.17 0.01 0.03 0.00 0.00 0.00 0.01 0.00 0.09 0.08
-6.6: 0.15 0.01 0.03 0.00 0.00 0.00 0.01 0.00 0.08 0.07
-6.4: 0.24 0.02 0.04 0.00 0.00 0.00 0.01 0.00 0.12 0.12
-6.2: 0.09 0.01 0.01 0.00 0.00 0.00 0.01 0.00 0.04 0.05
-6.0: 0.12 0.01 0.01 0.00 0.00 0.00 0.04 0.00 0.06 0.06
-5.8: 0.07 0.00 0.00 0.00 0.00 0.00 0.02 0.00 0.03 0.04
-5.6: 0.12 0.01 0.00 0.00 0.00 0.00 0.04 0.00 0.07 0.06
-5.4: 0.23 0.01 0.00 0.00 0.00 0.00 0.08 0.00 0.12 0.11
-5.2: 0.34 0.02 0.00 0.01 0.00 0.01 0.11 0.00 0.18 0.16
-5.0: 0.43 0.03 0.00 0.01 0.00 0.04 0.11 0.00 0.24 0.19
-4.8: 1.79 0.05 0.00 0.02 0.00 1.41 0.05 0.00 1.65 0.14
-4.6: 3.45 0.05 0.00 0.03 0.00 3.04 0.02 0.00 3.30 0.14
-4.4: 0.65 0.06 0.00 0.04 0.00 0.26 0.01 0.00 0.44 0.21
-4.2: 0.54 0.09 0.00 0.05 0.01 0.03 0.02 0.00 0.29 0.26
-4.0: 0.61 0.10 0.00 0.05 0.01 0.02 0.02 0.00 0.31 0.29
-3.8: 0.53 0.09 0.00 0.04 0.01 0.01 0.02 0.00 0.27 0.27
-3.6: 0.58 0.10 0.00 0.05 0.01 0.01 0.02 0.00 0.30 0.28
-3.4: 0.61 0.11 0.00 0.04 0.01 0.01 0.01 0.00 0.29 0.32
-3.2: 0.50 0.10 0.00 0.04 0.01 0.01 0.01 0.00 0.25 0.25
-3.0: 0.68 0.14 0.00 0.05 0.01 0.01 0.01 0.00 0.35 0.32
-2.8: 0.72 0.15 0.00 0.04 0.01 0.01 0.01 0.00 0.39 0.33
-2.6: 0.79 0.17 0.00 0.02 0.02 0.01 0.01 0.01 0.40 0.40
-2.4: 0.81 0.17 0.00 0.02 0.02 0.01 0.01 0.01 0.38 0.42
-2.2: 0.78 0.17 0.00 0.01 0.02 0.01 0.01 0.01 0.38 0.40
-2.0: 0.87 0.20 0.00 0.01 0.02 0.01 0.01 0.01 0.43 0.45
-1.8: 0.86 0.20 0.00 0.01 0.02 0.01 0.01 0.01 0.42 0.44
-1.6: 0.88 0.21 0.00 0.01 0.02 0.01 0.01 0.01 0.43 0.45
-1.4: 0.94 0.23 0.00 0.01 0.02 0.01 0.02 0.01 0.46 0.48
-1.2: 0.88 0.22 0.00 0.01 0.01 0.01 0.02 0.01 0.44 0.44
-1.0: 0.86 0.22 0.00 0.01 0.01 0.01 0.03 0.01 0.42 0.44
-0.8: 0.73 0.19 0.00 0.01 0.01 0.01 0.03 0.01 0.37 0.36
-0.6: 0.66 0.17 0.00 0.01 0.01 0.01 0.04 0.00 0.34 0.33
-0.4: 0.64 0.17 0.00 0.01 0.01 0.01 0.03 0.00 0.32 0.32
-0.2: 0.37 0.10 0.00 0.00 0.00 0.00 0.03 0.00 0.19 0.18
0.0: 0.11 0.03 0.00 0.00 0.00 0.00 0.01 0.00 0.07 0.04
1.2: 0.06 0.00 0.00 0.00 0.00 0.00 0.00 0.01 0.03 0.03
1.4: 0.10 0.01 0.01 0.00 0.00 0.00 0.00 0.01 0.04 0.05
1.6: 0.12 0.01 0.02 0.00 0.00 0.01 0.00 0.00 0.05 0.06
1.8: 0.21 0.02 0.03 0.00 0.01 0.02 0.00 0.01 0.09 0.12
2.0: 0.43 0.04 0.04 0.01 0.01 0.07 0.00 0.02 0.18 0.26
2.2: 0.81 0.05 0.04 0.01 0.02 0.41 0.00 0.02 0.22 0.60
2.4: 2.59 0.04 0.03 0.01 0.02 2.24 0.00 0.01 0.13 2.46
2.6: 2.01 0.04 0.02 0.01 0.02 1.68 0.00 0.01 0.15 1.86
2.8: 0.52 0.03 0.02 0.01 0.02 0.23 0.00 0.02 0.14 0.38
3.0: 0.34 0.02 0.01 0.01 0.02 0.03 0.00 0.03 0.18 0.16
3.2: 0.35 0.02 0.01 0.01 0.04 0.01 0.00 0.03 0.20 0.15
3.4: 0.51 0.03 0.01 0.02 0.07 0.02 0.00 0.04 0.30 0.21
3.6: 0.56 0.03 0.00 0.02 0.08 0.01 0.00 0.05 0.34 0.22
3.8: 0.50 0.02 0.00 0.02 0.08 0.01 0.00 0.04 0.30 0.20
4.0: 0.68 0.03 0.00 0.03 0.12 0.01 0.00 0.05 0.43 0.25
4.2: 0.72 0.03 0.00 0.04 0.14 0.01 0.00 0.05 0.43 0.29
4.4: 0.72 0.03 0.00 0.04 0.14 0.01 0.00 0.05 0.41 0.31
4.6: 0.77 0.04 0.00 0.04 0.15 0.01 0.00 0.05 0.40 0.37
4.8: 0.80 0.04 0.00 0.05 0.17 0.01 0.00 0.04 0.37 0.43
5.0: 0.78 0.04 0.00 0.06 0.15 0.01 0.00 0.05 0.38 0.40
5.2: 0.80 0.04 0.00 0.07 0.14 0.01 0.00 0.05 0.35 0.45
5.4: 0.82 0.05 0.00 0.08 0.15 0.01 0.00 0.05 0.41 0.41
5.6: 0.75 0.05 0.00 0.07 0.13 0.00 0.00 0.05 0.37 0.38

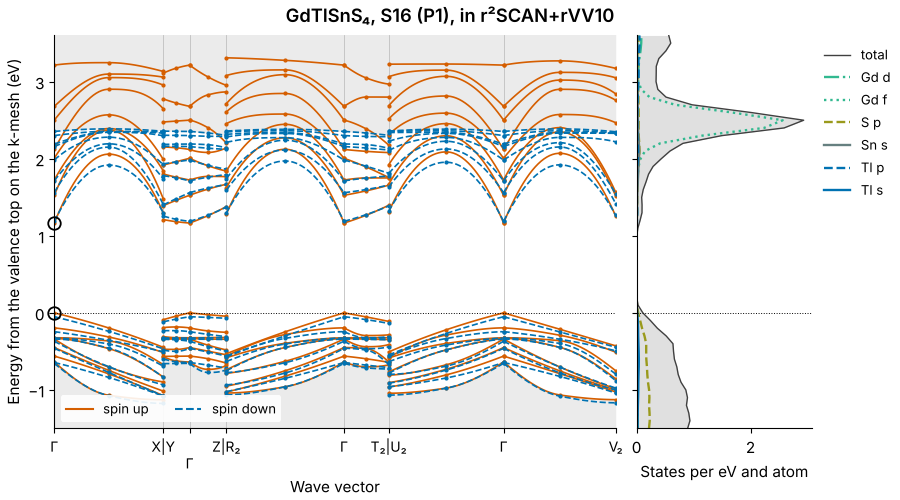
Bands and density of states of S16, in its cell of 28 atoms. The gap is 1.17 eV and direct. The valence top lies at Γ with most weight on S p, and the conduction bottom at Γ with most on Sn s. Dots are calculated levels and lines join them in order of energy; only 16 bands round the valence top were kept for each spin, and any others lie in the grey areas. Rings mark the band edges.

S2, an ordered state, has 56 atoms in the cell that was calculated.
Its relaxation, from the learned potential's structure, with the volume in Å³/atom, the pressure in GPa, the largest force in eV/Å and the energy in meV/atom above the last step's:
23.742 +1.40 0.157 +4.57
24.212 +0.42 0.157 +3.05
24.376 -0.18 0.205 +2.48
24.247 -0.01 0.209 +2.48
24.121 +0.17 0.159 +2.85
24.101 +0.22 0.283 +1.63
24.096 +0.26 0.348 +1.07
24.147 +0.22 0.410 +0.70
24.241 +0.15 0.463 +0.75
24.411 +0.07 0.353 +1.35
24.402 -0.06 0.344 +0.02
24.229 +0.04 0.252 -0.25
24.189 +0.06 0.220 -0.49
24.313 -0.06 0.297 -0.48
24.189 +0.11 0.242 -0.52
24.676 -0.79 0.231 +0.25
24.365 -0.10 0.088 -1.28
24.319 +0.07 0.126 -0.99
24.201 +0.25 0.129 -1.18
23.974 +0.59 0.198 0.00
The relaxation didn't finish. Its last structure:
P1; a 3.810, b 11.258, c 31.814, α 90.0, β 90.0, γ 90.0
Gd 0.006 0.424 0.925
Gd 0.009 0.926 0.575
Gd 0.009 0.264 0.543
Gd 0.006 0.762 0.958
Gd 0.008 0.427 0.425
Gd 0.007 0.926 0.075
Gd 0.006 0.264 0.043
Gd 0.008 0.766 0.457
Tl 0.009 0.462 0.666
Tl 0.007 0.957 0.835
Tl 0.009 0.250 0.784
Tl 0.008 0.758 0.716
Tl 0.003 0.465 0.166
Tl 0.008 0.969 0.334
Tl 0.006 0.266 0.283
Tl 0.004 0.761 0.217
Sn 0.507 0.540 0.812
Sn 0.506 0.091 0.942
Sn 0.509 0.046 0.688
Sn 0.509 0.593 0.559
Sn 0.507 0.553 0.314
Sn 0.508 0.095 0.441
Sn 0.506 0.049 0.188
Sn 0.507 0.593 0.059
S 0.506 0.888 0.910
S 0.009 0.183 0.682
S 0.506 0.377 0.859
S 0.509 0.391 0.590
S 0.506 0.604 0.925
S 0.508 0.801 0.524
S 0.510 0.880 0.641
S 0.006 0.170 0.896
S 0.006 0.035 0.993
S 0.008 0.537 0.508
S 0.508 0.944 0.753
S 0.009 0.674 0.604
S 0.509 0.435 0.747
S 0.506 0.299 0.977
S 0.007 0.677 0.817
S 0.509 0.106 0.575
S 0.508 0.892 0.410
S 0.006 0.185 0.181
S 0.507 0.383 0.359
S 0.506 0.390 0.091
S 0.508 0.608 0.424
S 0.507 0.799 0.024
S 0.508 0.881 0.142
S 0.007 0.176 0.396
S 0.008 0.037 0.492
S 0.006 0.535 0.008
S 0.505 0.949 0.253
S 0.007 0.674 0.105
S 0.507 0.455 0.247
S 0.508 0.301 0.477
S 0.007 0.689 0.319
S 0.507 0.107 0.076
Gd has 8 S at 2.78–3.27 Å; Tl has 5 or 6 S at 3.05–3.67 Å (uncounted ones from 3.68); Sn has 4 or 6 S at 2.37–2.58 Å.
By those neighbours, the Gd polyhedra share corners and faces with one another and form sheets; the Tl polyhedra share corners, edges and faces with one another and form chains; the Sn polyhedra share corners and edges with one another and form chains. All the bonds between cations and anions together form a three-dimensional network.

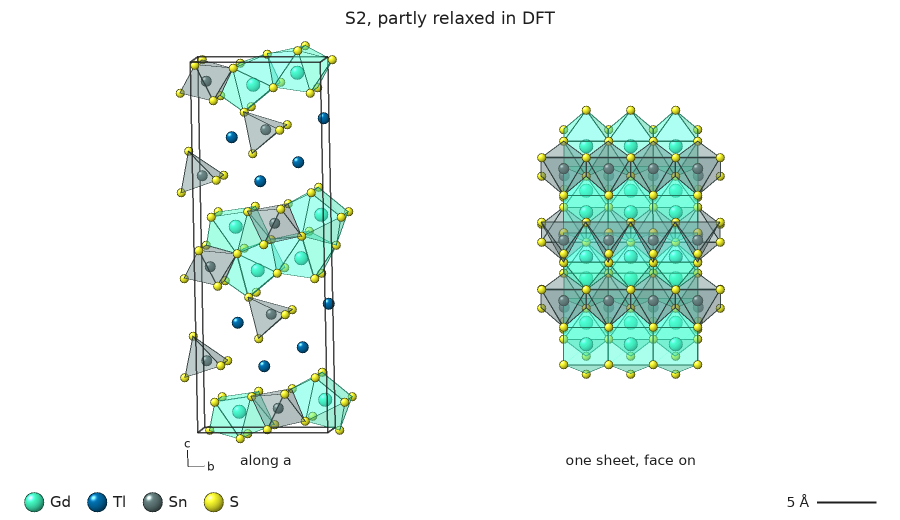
S2, partly relaxed in DFT, seen along a (left) and as one sheet, face on (right), with its conventional cell outlined. Polyhedra are drawn round Gd and Sn, and the bonds of Tl are left out.

Volume 24.36 Å³/atom. Energy +3.8 meV/atom above DFT's lowest, where the learned potential had +3.7 above its own lowest of these.
On the final k-mesh, 4×1×1, the largest force is 0.074 eV/Å.
The gap is 1.19 eV, and direct.
The valence top lies at k = (0.000, 0.000, 0.000) in the calculated cell's axes in the up spin, and is, by the weights at the k-mesh's own edge, 69% S p, 16% Tl s, 5% Sn p and 3% Gd d. Its inverse masses along x, y and z are -0.28, 0.78 and 1.69 per electron mass.
The conduction bottom lies at k = (0.000, 0.000, 0.000) in the calculated cell's axes in the up spin, and is, by the weights at the k-mesh's own edge, 36% Sn s, 25% S p, 12% S s, 7% Sn p and 6% Gd d. Its inverse masses along x, y and z are 4.57, 2.31 and 0.46 per electron mass.
The net moment's size is 56.00 μB for the 56 atoms, with Gd 6.45 in the atoms' spheres.
The relaxation and the bands in r²SCAN+rVV10 took 36602 s on 60 CPU cores (Intel(R) Xeon(R) Processor), not counting earlier runs of it.
The density of states per eV and atom, smeared by 0.1 eV, against the energy in eV from the valence top. An orbital's share counts only what lies in the atoms' spheres. Energies with no states are left out. Columns: total, S p, Sn s, Sn p, Gd d, Gd f, Tl s, Tl p, up, down.
-7.8: 0.01 0.00 0.00 0.00 0.00 0.00 0.00 0.00 0.01 0.01
-7.6: 0.13 0.01 0.03 0.00 0.00 0.00 0.00 0.00 0.07 0.07
-7.4: 0.12 0.01 0.03 0.00 0.00 0.00 0.00 0.00 0.06 0.06
-7.2: 0.09 0.01 0.02 0.00 0.00 0.00 0.00 0.00 0.05 0.05
-7.0: 0.21 0.02 0.05 0.00 0.00 0.00 0.01 0.00 0.11 0.10
-6.8: 0.28 0.02 0.07 0.00 0.00 0.00 0.01 0.00 0.14 0.13
-6.6: 0.34 0.03 0.08 0.00 0.00 0.00 0.00 0.00 0.16 0.17
-6.4: 0.09 0.01 0.02 0.00 0.00 0.00 0.00 0.00 0.05 0.05
-6.2: 0.10 0.01 0.01 0.00 0.00 0.00 0.01 0.00 0.05 0.05
-6.0: 0.05 0.00 0.01 0.00 0.00 0.00 0.00 0.00 0.03 0.02
-5.8: 0.07 0.01 0.01 0.00 0.00 0.00 0.01 0.00 0.03 0.04
-5.6: 0.12 0.01 0.00 0.00 0.00 0.00 0.04 0.00 0.06 0.06
-5.4: 0.19 0.01 0.00 0.00 0.00 0.00 0.07 0.00 0.10 0.09
-5.2: 0.60 0.04 0.00 0.01 0.00 0.01 0.20 0.00 0.31 0.30
-5.0: 0.34 0.03 0.00 0.01 0.00 0.01 0.10 0.00 0.17 0.17
-4.8: 0.87 0.04 0.00 0.02 0.00 0.56 0.04 0.00 0.73 0.13
-4.6: 3.86 0.04 0.00 0.02 0.00 3.51 0.02 0.00 3.78 0.08
-4.4: 1.12 0.07 0.00 0.04 0.00 0.70 0.01 0.00 0.90 0.22
-4.2: 0.44 0.07 0.00 0.04 0.00 0.03 0.01 0.00 0.24 0.21
-4.0: 0.61 0.10 0.00 0.05 0.01 0.02 0.01 0.00 0.32 0.29
-3.8: 0.50 0.09 0.00 0.04 0.00 0.01 0.01 0.00 0.26 0.24
-3.6: 0.43 0.07 0.00 0.03 0.00 0.01 0.01 0.00 0.20 0.22
-3.4: 0.61 0.11 0.00 0.04 0.01 0.01 0.02 0.00 0.31 0.30
-3.2: 0.69 0.13 0.00 0.05 0.01 0.01 0.03 0.00 0.33 0.37
-3.0: 0.65 0.13 0.00 0.06 0.01 0.01 0.01 0.00 0.34 0.31
-2.8: 0.76 0.16 0.00 0.06 0.01 0.01 0.01 0.00 0.40 0.36
-2.6: 0.89 0.19 0.00 0.03 0.02 0.01 0.01 0.01 0.45 0.43
-2.4: 0.63 0.13 0.00 0.01 0.01 0.00 0.01 0.01 0.31 0.33
-2.2: 0.74 0.16 0.00 0.01 0.02 0.01 0.01 0.01 0.36 0.38
-2.0: 0.83 0.19 0.00 0.01 0.02 0.01 0.01 0.01 0.40 0.43
-1.8: 0.92 0.21 0.00 0.01 0.02 0.01 0.01 0.01 0.45 0.47
-1.6: 0.81 0.19 0.00 0.01 0.02 0.01 0.01 0.01 0.39 0.41
-1.4: 1.07 0.27 0.00 0.02 0.02 0.01 0.01 0.01 0.53 0.55
-1.2: 0.96 0.24 0.00 0.01 0.02 0.01 0.02 0.01 0.49 0.47
-1.0: 0.76 0.19 0.00 0.01 0.01 0.01 0.03 0.01 0.37 0.39
-0.8: 0.70 0.18 0.00 0.01 0.01 0.01 0.02 0.00 0.33 0.37
-0.6: 0.79 0.20 0.00 0.01 0.01 0.01 0.06 0.01 0.41 0.37
-0.4: 0.75 0.20 0.00 0.01 0.01 0.01 0.05 0.01 0.36 0.39
-0.2: 0.42 0.12 0.00 0.00 0.00 0.00 0.02 0.00 0.23 0.19
0.0: 0.07 0.02 0.00 0.00 0.00 0.00 0.00 0.00 0.05 0.03
1.0: 0.01 0.00 0.00 0.00 0.00 0.00 0.00 0.00 0.00 0.00
1.2: 0.07 0.01 0.01 0.00 0.00 0.00 0.00 0.00 0.03 0.03
1.4: 0.11 0.01 0.02 0.00 0.00 0.00 0.00 0.00 0.05 0.07
1.6: 0.13 0.02 0.02 0.00 0.00 0.00 0.00 0.00 0.07 0.06
1.8: 0.14 0.01 0.01 0.00 0.00 0.01 0.00 0.01 0.06 0.08
2.0: 0.30 0.03 0.03 0.01 0.01 0.04 0.00 0.01 0.12 0.18
2.2: 0.46 0.03 0.03 0.00 0.02 0.21 0.00 0.00 0.13 0.33
2.4: 1.93 0.04 0.03 0.00 0.02 1.59 0.00 0.01 0.15 1.78
2.6: 2.76 0.05 0.03 0.01 0.02 2.33 0.00 0.02 0.20 2.56
2.8: 0.72 0.03 0.02 0.01 0.01 0.44 0.00 0.02 0.11 0.61
3.0: 0.45 0.03 0.01 0.02 0.02 0.06 0.00 0.05 0.21 0.25
3.2: 0.48 0.03 0.01 0.02 0.05 0.01 0.00 0.04 0.27 0.22
3.4: 0.44 0.03 0.01 0.02 0.06 0.01 0.00 0.03 0.29 0.15
3.6: 0.52 0.03 0.01 0.02 0.08 0.00 0.01 0.05 0.37 0.15
3.8: 0.47 0.02 0.00 0.02 0.07 0.01 0.01 0.04 0.26 0.22
4.0: 0.51 0.02 0.00 0.03 0.09 0.01 0.00 0.04 0.29 0.22
4.2: 0.71 0.03 0.00 0.03 0.15 0.01 0.00 0.05 0.42 0.29
4.4: 0.80 0.03 0.00 0.03 0.16 0.01 0.00 0.06 0.46 0.34
4.6: 0.81 0.04 0.00 0.05 0.14 0.01 0.00 0.07 0.44 0.37
4.8: 0.80 0.04 0.00 0.05 0.14 0.01 0.00 0.07 0.41 0.39
5.0: 0.81 0.04 0.00 0.05 0.15 0.01 0.00 0.06 0.35 0.47
5.2: 0.81 0.04 0.00 0.07 0.15 0.01 0.00 0.05 0.37 0.44
5.4: 0.81 0.05 0.00 0.08 0.16 0.01 0.00 0.04 0.40 0.41
5.6: 0.73 0.04 0.00 0.07 0.15 0.00 0.00 0.04 0.42 0.32
5.8: 0.72 0.05 0.00 0.07 0.12 0.00 0.00 0.04 0.34 0.38
6.0: 0.69 0.05 0.00 0.08 0.11 0.00 0.00 0.04 0.28 0.41

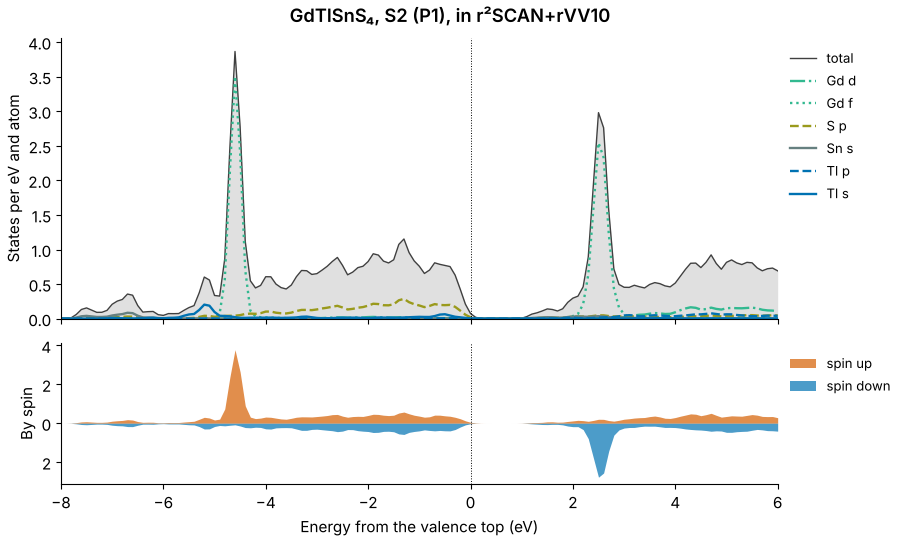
Density of states of S2, smeared by 0.1 eV. The gap on the k-mesh is 1.19 eV. The valence top has most weight on S p, and the conduction bottom on Sn s. No bands along a path were calculated for this cell of 56 atoms.

S3, an ordered state, has 56 atoms in the cell that was calculated.
Its relaxation, from the learned potential's structure, with the volume in Å³/atom, the pressure in GPa, the largest force in eV/Å and the energy in meV/atom above the last step's:
23.802 +1.38 0.200 +1.60
24.281 +0.44 0.170 +0.06
24.483 -0.05 0.136 -0.27
24.249 +0.07 0.111 -0.38
24.056 +0.34 0.204 +0.34
24.249 +0.07 0.107 -0.40
24.737 -0.78 0.114 +0.70
24.126 +0.37 0.161 -0.75
24.363 +0.12 0.303 -0.08
24.255 +0.17 0.119 -0.80
24.233 +0.30 0.150 0.00
The relaxation didn't finish. Its last structure:
P1; a 3.807, b 11.269, c 31.666, α 89.3, β 90.0, γ 89.9
Gd 0.471 0.568 0.299
Gd 0.469 0.063 0.449
Gd 0.469 0.726 0.418
Gd 0.470 0.231 0.332
Gd 0.466 0.550 0.800
Gd 0.466 0.043 0.950
Gd 0.466 0.705 0.919
Gd 0.466 0.211 0.832
Tl 0.004 0.233 0.092
Tl 0.467 0.042 0.211
Tl 0.460 0.754 0.159
Tl 0.466 0.506 0.043
Tl 0.465 0.229 0.590
Tl 0.467 0.020 0.710
Tl 0.457 0.725 0.659
Tl 0.463 0.526 0.540
Sn 0.972 0.459 0.183
Sn 0.970 0.900 0.316
Sn 0.960 0.914 0.061
Sn 0.969 0.395 0.433
Sn 0.964 0.434 0.687
Sn 0.966 0.882 0.816
Sn 0.968 0.938 0.563
Sn 0.966 0.377 0.935
S 0.969 0.104 0.285
S 0.461 0.782 0.053
S 0.971 0.616 0.233
S 0.968 0.597 0.465
S 0.971 0.387 0.298
S 0.969 0.190 0.398
S 0.967 0.084 0.016
S 0.471 0.823 0.270
S 0.470 0.955 0.367
S 0.469 0.455 0.382
S 0.961 0.001 0.129
S 0.469 0.314 0.479
S 0.966 0.570 0.120
S 0.970 0.692 0.351
S 0.473 0.321 0.187
S 0.969 0.882 0.450
S 0.967 0.086 0.785
S 0.468 0.803 0.556
S 0.966 0.598 0.734
S 0.966 0.579 0.967
S 0.967 0.369 0.799
S 0.966 0.173 0.899
S 0.968 0.106 0.516
S 0.466 0.803 0.771
S 0.466 0.936 0.867
S 0.466 0.438 0.884
S 0.966 0.039 0.628
S 0.465 0.293 0.980
S 0.962 0.538 0.622
S 0.966 0.673 0.852
S 0.464 0.298 0.693
S 0.966 0.863 0.950
Gd has 8 S at 2.78–3.30 Å; Tl has 2 to 8 S at 2.86–3.65 Å (uncounted ones from 3.64); Sn has 4 or 6 S at 2.36–2.59 Å.
By those neighbours, the Gd polyhedra share corners and faces with one another and form sheets; the Tl polyhedra share corners, edges and faces with one another and form chains and sheets; the Sn polyhedra share corners and edges with one another and form chains. All the bonds between cations and anions together form a three-dimensional network.

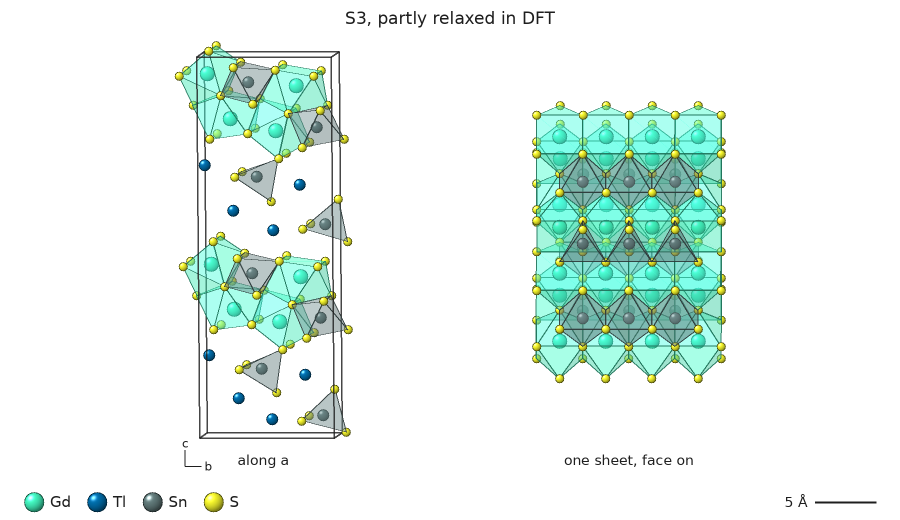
S3, partly relaxed in DFT, seen along a (left) and as one sheet, face on (right), with its conventional cell outlined. Polyhedra are drawn round Gd and Sn, and the bonds of Tl are left out.

Volume 24.26 Å³/atom. Energy +8.5 meV/atom above DFT's lowest, where the learned potential had +4.4 above its own lowest of these.
On the final k-mesh, 4×1×1, the largest force is 0.059 eV/Å.
The gap is 1.17 eV, and direct.
The valence top lies at k = (0.000, 0.000, 0.000) in the calculated cell's axes in the up spin, and is, by the weights at the k-mesh's own edge, 63% S p, 22% Tl s and 4% Sn p. Its inverse masses along x, y and z are -0.16, 0.46 and 0.92 per electron mass.
The conduction bottom lies at k = (0.000, 0.000, 0.000) in the calculated cell's axes in the up spin, and is, by the weights at the k-mesh's own edge, 36% Sn s, 25% S p, 11% S s, 7% Gd d and 7% Sn p. Its inverse masses along x, y and z are 4.54, 2.13 and 0.43 per electron mass.
The net moment's size is 56.00 μB for the 56 atoms, with Gd 6.45 in the atoms' spheres.
The relaxation and the bands in r²SCAN+rVV10 took 21617 s on 60 CPU cores (AMD EPYC), not counting earlier runs of it.
The density of states per eV and atom, smeared by 0.1 eV, against the energy in eV from the valence top. An orbital's share counts only what lies in the atoms' spheres. Energies with no states are left out. Columns: total, S p, Sn s, Sn p, Gd d, Gd f, Tl s, Tl p, up, down.
-7.8: 0.03 0.00 0.01 0.00 0.00 0.00 0.00 0.00 0.02 0.02
-7.6: 0.14 0.01 0.04 0.00 0.00 0.00 0.00 0.00 0.07 0.07
-7.4: 0.11 0.01 0.03 0.00 0.00 0.00 0.00 0.00 0.06 0.06
-7.2: 0.09 0.01 0.02 0.00 0.00 0.00 0.00 0.00 0.04 0.04
-7.0: 0.23 0.02 0.05 0.00 0.00 0.00 0.01 0.00 0.12 0.11
-6.8: 0.33 0.03 0.08 0.00 0.00 0.00 0.01 0.00 0.17 0.16
-6.6: 0.27 0.02 0.06 0.00 0.00 0.00 0.00 0.00 0.13 0.14
-6.4: 0.10 0.01 0.02 0.00 0.00 0.00 0.01 0.00 0.05 0.05
-6.2: 0.08 0.01 0.01 0.00 0.00 0.00 0.01 0.00 0.04 0.04
-6.0: 0.08 0.01 0.01 0.00 0.00 0.00 0.01 0.00 0.04 0.04
-5.8: 0.12 0.01 0.01 0.00 0.00 0.00 0.04 0.00 0.06 0.06
-5.6: 0.10 0.01 0.00 0.00 0.00 0.00 0.04 0.00 0.05 0.05
-5.4: 0.21 0.01 0.00 0.00 0.00 0.00 0.07 0.00 0.11 0.10
-5.2: 0.51 0.04 0.00 0.01 0.00 0.01 0.17 0.00 0.26 0.25
-5.0: 0.41 0.04 0.00 0.02 0.00 0.02 0.11 0.00 0.22 0.19
-4.8: 1.29 0.04 0.00 0.02 0.00 0.97 0.04 0.00 1.16 0.13
-4.6: 3.73 0.05 0.00 0.02 0.00 3.35 0.01 0.00 3.63 0.11
-4.4: 0.86 0.07 0.00 0.04 0.00 0.43 0.01 0.00 0.63 0.24
-4.2: 0.42 0.07 0.00 0.04 0.00 0.03 0.01 0.00 0.23 0.19
-4.0: 0.61 0.10 0.00 0.05 0.01 0.02 0.02 0.00 0.31 0.30
-3.8: 0.52 0.09 0.00 0.04 0.01 0.01 0.02 0.00 0.27 0.25
-3.6: 0.45 0.08 0.00 0.03 0.00 0.01 0.01 0.00 0.22 0.23
-3.4: 0.65 0.12 0.00 0.05 0.01 0.01 0.02 0.00 0.32 0.33
-3.2: 0.61 0.11 0.00 0.05 0.01 0.01 0.02 0.00 0.29 0.31
-3.0: 0.69 0.14 0.00 0.06 0.01 0.01 0.01 0.00 0.36 0.32
-2.8: 0.77 0.16 0.00 0.05 0.01 0.01 0.01 0.01 0.40 0.36
-2.6: 0.85 0.18 0.00 0.02 0.02 0.01 0.01 0.01 0.42 0.42
-2.4: 0.69 0.15 0.00 0.01 0.02 0.00 0.02 0.01 0.35 0.35
-2.2: 0.71 0.16 0.00 0.01 0.02 0.01 0.01 0.01 0.33 0.38
-2.0: 0.89 0.20 0.00 0.01 0.03 0.01 0.01 0.01 0.44 0.46
-1.8: 0.83 0.19 0.00 0.01 0.02 0.01 0.01 0.01 0.41 0.42
-1.6: 0.86 0.21 0.00 0.01 0.02 0.01 0.01 0.01 0.42 0.44
-1.4: 1.12 0.28 0.00 0.02 0.02 0.01 0.01 0.01 0.55 0.57
-1.2: 0.90 0.22 0.00 0.01 0.01 0.01 0.02 0.01 0.45 0.45
-1.0: 0.72 0.18 0.00 0.01 0.01 0.01 0.02 0.01 0.35 0.37
-0.8: 0.74 0.20 0.00 0.01 0.01 0.01 0.03 0.00 0.36 0.38
-0.6: 0.65 0.16 0.00 0.01 0.01 0.01 0.05 0.00 0.34 0.31
-0.4: 0.76 0.20 0.00 0.01 0.01 0.01 0.04 0.01 0.36 0.40
-0.2: 0.39 0.11 0.00 0.00 0.00 0.00 0.02 0.00 0.22 0.18
0.0: 0.07 0.02 0.00 0.00 0.00 0.00 0.01 0.00 0.04 0.03
1.0: 0.01 0.00 0.00 0.00 0.00 0.00 0.00 0.00 0.01 0.00
1.2: 0.10 0.01 0.01 0.00 0.00 0.00 0.00 0.01 0.05 0.05
1.4: 0.13 0.01 0.02 0.00 0.00 0.00 0.00 0.01 0.05 0.07
1.6: 0.13 0.02 0.02 0.00 0.00 0.00 0.00 0.00 0.07 0.06
1.8: 0.15 0.02 0.02 0.00 0.00 0.01 0.00 0.01 0.06 0.09
2.0: 0.28 0.03 0.03 0.01 0.01 0.04 0.00 0.01 0.12 0.16
2.2: 0.56 0.03 0.03 0.00 0.02 0.31 0.00 0.00 0.11 0.44
2.4: 2.32 0.04 0.03 0.00 0.02 1.96 0.00 0.01 0.16 2.16
2.6: 2.38 0.04 0.03 0.01 0.02 1.99 0.00 0.02 0.18 2.20
2.8: 0.63 0.03 0.02 0.01 0.01 0.32 0.00 0.03 0.12 0.52
3.0: 0.44 0.03 0.01 0.02 0.02 0.05 0.01 0.05 0.22 0.22
3.2: 0.49 0.03 0.01 0.02 0.05 0.01 0.00 0.05 0.28 0.21
3.4: 0.50 0.03 0.01 0.02 0.07 0.01 0.00 0.04 0.33 0.17
3.6: 0.48 0.03 0.01 0.02 0.08 0.01 0.00 0.04 0.33 0.15
3.8: 0.46 0.02 0.00 0.02 0.07 0.01 0.00 0.04 0.26 0.20
4.0: 0.60 0.03 0.00 0.03 0.11 0.01 0.00 0.04 0.35 0.25
4.2: 0.72 0.03 0.00 0.03 0.15 0.01 0.00 0.04 0.41 0.31
4.4: 0.75 0.03 0.00 0.03 0.15 0.01 0.00 0.06 0.44 0.31
4.6: 0.79 0.04 0.00 0.04 0.14 0.01 0.00 0.06 0.41 0.38
4.8: 0.77 0.04 0.00 0.04 0.14 0.01 0.00 0.06 0.39 0.38
5.0: 0.79 0.04 0.00 0.05 0.15 0.01 0.00 0.06 0.35 0.44
5.2: 0.82 0.04 0.00 0.07 0.15 0.01 0.00 0.05 0.37 0.45
5.4: 0.80 0.05 0.00 0.07 0.15 0.01 0.00 0.04 0.40 0.40
5.6: 0.76 0.05 0.00 0.08 0.14 0.00 0.00 0.04 0.42 0.35
5.8: 0.71 0.05 0.00 0.08 0.12 0.00 0.00 0.04 0.32 0.40
6.0: 0.67 0.05 0.00 0.07 0.10 0.00 0.00 0.04 0.29 0.38

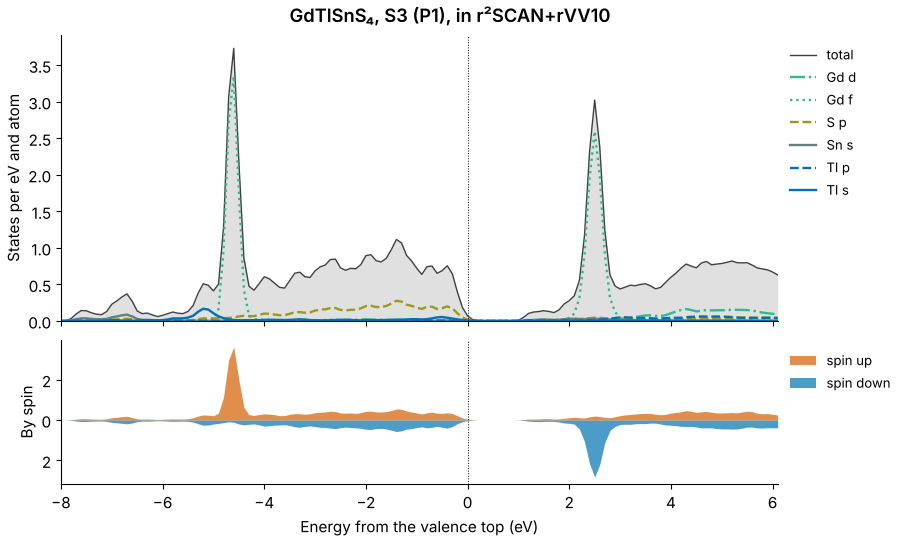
Density of states of S3, smeared by 0.1 eV. The gap on the k-mesh is 1.17 eV. The valence top has most weight on S p, and the conduction bottom on Sn s. No bands along a path were calculated for this cell of 56 atoms.

S383, an ordered state, has 28 atoms in the cell that was calculated.
The relaxation didn't finish. Its last structure:
P21/m; a 7.795, b 8.081, c 11.183, α 90.0, β 95.8, γ 90.0
Gd 4f 0.389 0.501 0.186
Tl 4f 0.897 0.492 0.330
Sn 2e 0.503 0.750 0.502
Sn 2e 0.880 0.750 0.037
S 4f 0.294 0.501 0.429
S 4f 0.710 0.505 0.060
S 2e 0.127 0.750 0.185
S 2e 0.870 0.750 0.823
S 2e 0.594 0.750 0.293
S 2e 0.409 0.750 0.712
Gd has 7 S at 2.75–2.99 Å; Tl has 7 S at 3.08–3.29 Å; Sn has 4 or 6 S at 2.40–2.66 Å.
By those neighbours, the Gd polyhedra share edges with one another and form chains; the Tl polyhedra share edges with one another and form chains; the Sn polyhedra share edges with one another and form isolated groups and chains. All the bonds between cations and anions together form a three-dimensional network.
Volume 25.03 Å³/atom. Energy +32.4 meV/atom above DFT's lowest, where the learned potential had +36.5 above its own lowest of these.
On the final k-mesh, 3×3×2, the largest force is 0.113 eV/Å.
The gap is 0.60 eV, and the smallest direct one 1.03 eV.
The valence top lies at Y_2 in the up spin, and is, by the weights at the k-mesh's own edge, 56% S p and 34% Tl s. Its inverse masses along x, y and z are 3.03, 1.16 and 0.62 per electron mass.
The conduction bottom lies at Γ in the up spin, and is, by the weights at the k-mesh's own edge, 36% Sn s, 28% S p, 20% Gd d, 6% S s and 4% Tl p. Its inverse masses along x, y and z are 1.58, 2.00 and 2.24 per electron mass.
The net moment's size is 28.00 μB for the 28 atoms, with Gd 6.45 in the atoms' spheres.
The relaxation and the bands in r²SCAN+rVV10 took 9168 s on 60 CPU cores (AMD EPYC).

S4, an ordered state, has 56 atoms in the cell that was calculated.
Its relaxation, from the learned potential's structure, with the volume in Å³/atom, the pressure in GPa, the largest force in eV/Å and the energy in meV/atom above the last step's:
23.783 +1.39 0.247 +2.43
24.234 +0.47 0.221 +0.97
24.327 -0.04 0.212 +0.15
24.264 -0.04 0.237 +0.83
24.246 +0.07 0.101 +0.08
24.212 +0.12 0.145 0.00
The relaxation didn't finish. Its last structure:
P1; a 3.807, b 11.254, c 31.649, α 89.7, β 90.0, γ 90.0
Gd 0.486 0.573 0.922
Gd 0.495 0.064 0.577
Gd 0.495 0.727 0.544
Gd 0.485 0.240 0.959
Gd 0.495 0.567 0.426
Gd 0.484 0.071 0.076
Gd 0.485 0.735 0.041
Gd 0.494 0.228 0.458
Tl 0.990 0.456 0.671
Tl 0.489 0.077 0.839
Tl 0.490 0.797 0.790
Tl 0.492 0.204 0.729
Tl 0.487 0.539 0.165
Tl 0.492 0.034 0.335
Tl 0.488 0.740 0.285
Tl 0.489 0.242 0.216
Sn 0.988 0.470 0.802
Sn 0.986 0.905 0.940
Sn 0.992 0.914 0.682
Sn 0.993 0.400 0.559
Sn 0.989 0.450 0.312
Sn 0.993 0.900 0.442
Sn 0.987 0.952 0.189
Sn 0.986 0.407 0.059
S 0.986 0.113 0.913
S 0.492 0.780 0.673
S 0.987 0.618 0.855
S 0.994 0.599 0.591
S 0.986 0.394 0.924
S 0.994 0.192 0.526
S 0.994 0.100 0.644
S 0.486 0.830 0.893
S 0.486 0.960 0.992
S 0.493 0.452 0.508
S 0.991 0.989 0.752
S 0.493 0.320 0.608
S 0.489 0.527 0.755
S 0.986 0.698 0.974
S 0.990 0.263 0.805
S 0.994 0.884 0.576
S 0.993 0.104 0.411
S 0.487 0.817 0.182
S 0.994 0.616 0.359
S 0.986 0.610 0.090
S 0.994 0.386 0.425
S 0.985 0.199 0.025
S 0.985 0.119 0.142
S 0.493 0.820 0.397
S 0.493 0.957 0.493
S 0.486 0.464 0.008
S 0.990 0.053 0.254
S 0.486 0.326 0.105
S 0.988 0.552 0.247
S 0.994 0.692 0.477
S 0.490 0.314 0.319
S 0.985 0.891 0.076
Gd has 8 S at 2.77–3.31 Å; Tl has 5 to 7 S at 2.97–3.74 Å; Sn has 4 or 6 S at 2.33–2.60 Å.
By those neighbours, the Gd polyhedra share corners and faces with one another and form sheets; the Tl polyhedra share corners, edges and faces with one another and form sheets; the Sn polyhedra share corners and edges with one another and form chains. All the bonds between cations and anions together form a three-dimensional network.

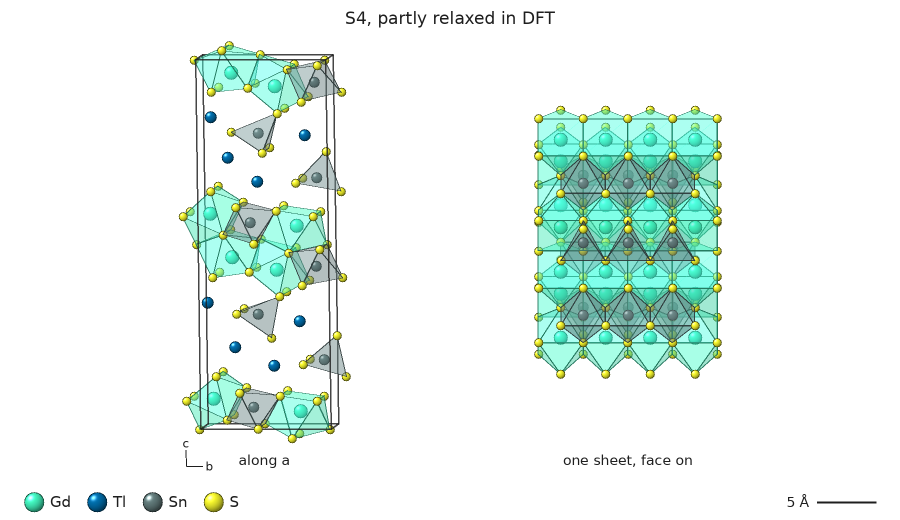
S4, partly relaxed in DFT, seen along a (left) and as one sheet, face on (right), with its conventional cell outlined. Polyhedra are drawn round Gd and Sn, and the bonds of Tl are left out.

Volume 24.21 Å³/atom. Energy +8.4 meV/atom above DFT's lowest, where the learned potential had +4.7 above its own lowest of these.
On the final k-mesh, 4×1×1, the largest force is 0.097 eV/Å.
The gap is 1.20 eV, and direct.
The valence top lies at k = (0.000, 0.000, 0.000) in the calculated cell's axes in the up spin, and is, by the weights at the k-mesh's own edge, 53% S p, 34% Tl s and 3% Tl p. Its inverse masses along x, y and z are -0.35, -0.48 and -0.93 per electron mass.
The conduction bottom lies at k = (0.000, 0.000, 0.000) in the calculated cell's axes in the up spin, and is, by the weights at the k-mesh's own edge, 36% Sn s, 25% S p, 11% S s, 8% Gd d and 7% Sn p. Its inverse masses along x, y and z are 4.47, 2.15 and -0.18 per electron mass.
The net moment's size is 56.00 μB for the 56 atoms, with Gd 6.44 in the atoms' spheres.
The relaxation and the bands in r²SCAN+rVV10 took 22742 s on 60 CPU cores (Intel(R) Xeon(R) Processor).
The density of states per eV and atom, smeared by 0.1 eV, against the energy in eV from the valence top. An orbital's share counts only what lies in the atoms' spheres. Energies with no states are left out. Columns: total, S p, Sn s, Sn p, Gd d, Gd f, Tl s, Tl p, up, down.
-7.8: 0.02 0.00 0.00 0.00 0.00 0.00 0.00 0.00 0.01 0.01
-7.6: 0.11 0.01 0.03 0.00 0.00 0.00 0.00 0.00 0.05 0.05
-7.4: 0.13 0.01 0.03 0.00 0.00 0.00 0.00 0.00 0.06 0.06
-7.2: 0.12 0.01 0.03 0.00 0.00 0.00 0.00 0.00 0.06 0.06
-7.0: 0.20 0.02 0.04 0.00 0.00 0.00 0.01 0.00 0.10 0.10
-6.8: 0.28 0.02 0.07 0.00 0.00 0.00 0.01 0.00 0.15 0.13
-6.6: 0.31 0.03 0.07 0.00 0.00 0.00 0.00 0.00 0.15 0.16
-6.4: 0.15 0.01 0.03 0.00 0.00 0.00 0.01 0.00 0.07 0.08
-6.2: 0.08 0.01 0.01 0.00 0.00 0.00 0.01 0.00 0.04 0.04
-6.0: 0.05 0.00 0.01 0.00 0.00 0.00 0.00 0.00 0.03 0.03
-5.8: 0.11 0.01 0.01 0.00 0.00 0.00 0.03 0.00 0.05 0.05
-5.6: 0.16 0.01 0.00 0.00 0.00 0.00 0.05 0.00 0.08 0.08
-5.4: 0.29 0.02 0.00 0.01 0.00 0.00 0.10 0.00 0.16 0.14
-5.2: 0.44 0.03 0.00 0.01 0.00 0.01 0.14 0.00 0.21 0.22
-5.0: 0.23 0.02 0.00 0.01 0.00 0.02 0.06 0.00 0.13 0.10
-4.8: 1.18 0.04 0.00 0.02 0.00 0.85 0.05 0.00 1.05 0.13
-4.6: 3.81 0.05 0.00 0.02 0.00 3.39 0.03 0.00 3.68 0.13
-4.4: 0.88 0.06 0.00 0.03 0.00 0.52 0.02 0.00 0.69 0.19
-4.2: 0.50 0.08 0.00 0.04 0.00 0.03 0.03 0.00 0.27 0.23
-4.0: 0.63 0.10 0.00 0.05 0.01 0.02 0.02 0.00 0.33 0.30
-3.8: 0.53 0.09 0.00 0.04 0.01 0.01 0.01 0.00 0.27 0.27
-3.6: 0.50 0.09 0.00 0.04 0.01 0.01 0.02 0.00 0.25 0.25
-3.4: 0.65 0.12 0.00 0.05 0.01 0.01 0.02 0.00 0.32 0.33
-3.2: 0.53 0.10 0.00 0.04 0.01 0.01 0.02 0.00 0.26 0.27
-3.0: 0.67 0.14 0.00 0.05 0.01 0.01 0.01 0.00 0.35 0.32
-2.8: 0.78 0.16 0.00 0.05 0.01 0.01 0.01 0.00 0.41 0.37
-2.6: 0.83 0.17 0.00 0.03 0.02 0.01 0.01 0.01 0.41 0.42
-2.4: 0.63 0.13 0.00 0.01 0.01 0.00 0.01 0.01 0.32 0.31
-2.2: 0.73 0.16 0.00 0.01 0.02 0.01 0.01 0.01 0.35 0.38
-2.0: 0.93 0.21 0.00 0.01 0.03 0.01 0.01 0.01 0.45 0.48
-1.8: 0.86 0.20 0.00 0.01 0.02 0.01 0.01 0.01 0.42 0.44
-1.6: 0.89 0.21 0.00 0.01 0.02 0.01 0.01 0.01 0.43 0.46
-1.4: 1.10 0.27 0.00 0.02 0.02 0.01 0.02 0.01 0.54 0.56
-1.2: 0.90 0.22 0.00 0.01 0.02 0.01 0.02 0.01 0.45 0.45
-1.0: 0.68 0.17 0.00 0.01 0.01 0.01 0.02 0.00 0.33 0.35
-0.8: 0.78 0.20 0.00 0.01 0.01 0.01 0.02 0.00 0.38 0.40
-0.6: 0.69 0.18 0.00 0.01 0.01 0.01 0.04 0.00 0.36 0.33
-0.4: 0.73 0.19 0.00 0.01 0.01 0.01 0.05 0.01 0.35 0.38
-0.2: 0.44 0.12 0.00 0.00 0.00 0.00 0.03 0.00 0.23 0.20
0.0: 0.11 0.03 0.00 0.00 0.00 0.00 0.01 0.00 0.07 0.04
0.2: 0.01 0.00 0.00 0.00 0.00 0.00 0.00 0.00 0.00 0.00
1.2: 0.06 0.01 0.01 0.00 0.00 0.00 0.00 0.00 0.02 0.03
1.4: 0.12 0.01 0.02 0.00 0.00 0.00 0.00 0.00 0.06 0.05
1.6: 0.12 0.01 0.02 0.00 0.00 0.00 0.00 0.00 0.06 0.06
1.8: 0.17 0.02 0.02 0.00 0.00 0.01 0.00 0.01 0.07 0.10
2.0: 0.29 0.03 0.03 0.01 0.01 0.04 0.00 0.01 0.12 0.16
2.2: 0.57 0.03 0.03 0.01 0.02 0.28 0.00 0.01 0.14 0.43
2.4: 2.23 0.04 0.03 0.00 0.02 1.84 0.00 0.02 0.18 2.05
2.6: 2.46 0.04 0.02 0.01 0.02 2.09 0.00 0.02 0.15 2.31
2.8: 0.67 0.04 0.02 0.01 0.01 0.37 0.00 0.03 0.14 0.54
3.0: 0.44 0.03 0.02 0.01 0.02 0.05 0.00 0.04 0.21 0.24
3.2: 0.44 0.03 0.01 0.01 0.05 0.01 0.00 0.04 0.27 0.17
3.4: 0.48 0.03 0.01 0.02 0.06 0.01 0.00 0.04 0.31 0.17
3.6: 0.52 0.03 0.01 0.02 0.08 0.01 0.01 0.05 0.34 0.18
3.8: 0.45 0.02 0.00 0.02 0.07 0.01 0.00 0.04 0.26 0.19
4.0: 0.55 0.02 0.00 0.02 0.10 0.01 0.00 0.04 0.33 0.23
4.2: 0.74 0.03 0.00 0.03 0.15 0.01 0.00 0.05 0.42 0.32
4.4: 0.73 0.03 0.00 0.03 0.15 0.01 0.00 0.05 0.39 0.33
4.6: 0.84 0.04 0.00 0.05 0.15 0.01 0.00 0.06 0.47 0.37
4.8: 0.76 0.04 0.00 0.05 0.13 0.00 0.00 0.06 0.40 0.36
5.0: 0.79 0.04 0.00 0.05 0.15 0.01 0.00 0.06 0.35 0.43
5.2: 0.85 0.04 0.00 0.07 0.16 0.01 0.00 0.06 0.38 0.47
5.4: 0.75 0.04 0.00 0.07 0.15 0.01 0.00 0.04 0.37 0.38
5.6: 0.72 0.04 0.00 0.07 0.14 0.00 0.00 0.04 0.39 0.33
5.8: 0.75 0.05 0.00 0.07 0.13 0.00 0.00 0.05 0.36 0.39
6.0: 0.72 0.05 0.00 0.08 0.11 0.00 0.00 0.05 0.32 0.41

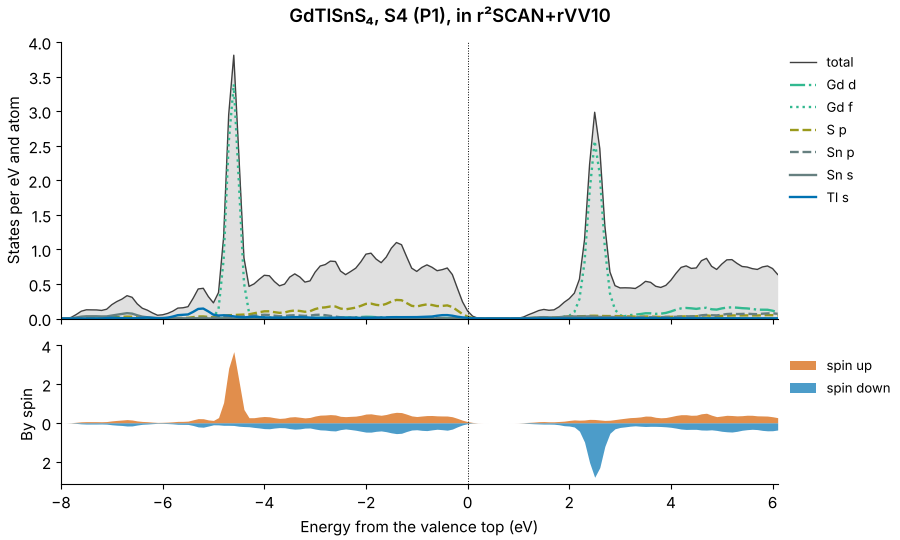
Density of states of S4, smeared by 0.1 eV. The gap on the k-mesh is 1.20 eV. The valence top has most weight on S p, and the conduction bottom on Sn s. No bands along a path were calculated for this cell of 56 atoms.

S5, an ordered state, has 56 atoms in the cell that was calculated.
Its relaxation, from the learned potential's structure, with the volume in Å³/atom, the pressure in GPa, the largest force in eV/Å and the energy in meV/atom above the last step's:
23.870 +1.40 0.169 +1.81
24.336 +0.51 0.168 +0.33
24.591 -0.14 0.156 +0.17
24.315 +0.09 0.144 -0.28
24.279 +0.10 0.126 -0.43
24.314 +0.25 0.237 +1.00
24.329 +0.20 0.153 0.00
The relaxation didn't finish. Its last structure:
P1; a 3.804, b 11.233, c 31.816, α 89.6, β 90.0, γ 90.0
Gd 0.470 0.427 0.703
Gd 0.471 0.931 0.553
Gd 0.471 0.270 0.585
Gd 0.471 0.767 0.672
Gd 0.470 0.421 0.203
Gd 0.471 0.924 0.053
Gd 0.471 0.261 0.085
Gd 0.470 0.759 0.170
Tl 0.470 0.457 0.963
Tl 0.470 0.964 0.794
Tl 0.470 0.258 0.844
Tl 0.470 0.749 0.912
Tl 0.972 0.550 0.460
Tl 0.470 0.950 0.292
Tl 0.468 0.235 0.343
Tl 0.468 0.790 0.408
Sn 0.969 0.548 0.815
Sn 0.970 0.096 0.687
Sn 0.969 0.042 0.939
Sn 0.971 0.597 0.572
Sn 0.969 0.531 0.317
Sn 0.970 0.088 0.186
Sn 0.970 0.072 0.445
Sn 0.970 0.590 0.069
S 0.970 0.893 0.719
S 0.470 0.179 0.945
S 0.970 0.380 0.770
S 0.971 0.397 0.539
S 0.970 0.608 0.705
S 0.971 0.804 0.605
S 0.971 0.877 0.986
S 0.470 0.175 0.732
S 0.471 0.039 0.636
S 0.471 0.542 0.622
S 0.970 0.937 0.874
S 0.471 0.679 0.525
S 0.970 0.446 0.881
S 0.971 0.304 0.652
S 0.469 0.685 0.810
S 0.971 0.112 0.553
S 0.970 0.884 0.218
S 0.470 0.207 0.451
S 0.970 0.372 0.268
S 0.970 0.387 0.037
S 0.970 0.602 0.202
S 0.970 0.796 0.104
S 0.971 0.891 0.487
S 0.470 0.165 0.232
S 0.470 0.031 0.136
S 0.470 0.532 0.120
S 0.969 0.976 0.378
S 0.470 0.670 0.023
S 0.968 0.417 0.379
S 0.970 0.296 0.152
S 0.469 0.669 0.311
S 0.971 0.104 0.052
Gd has 8 S at 2.78–3.29 Å; Tl has 4 to 8 S at 2.98–3.68 Å; Sn has 4 or 6 S at 2.36–2.58 Å.
By those neighbours, the Gd polyhedra share corners and faces with one another and form sheets; the Tl polyhedra share corners, edges and faces with one another and form chains and sheets; the Sn polyhedra share corners and edges with one another and form chains. All the bonds between cations and anions together form a three-dimensional network.

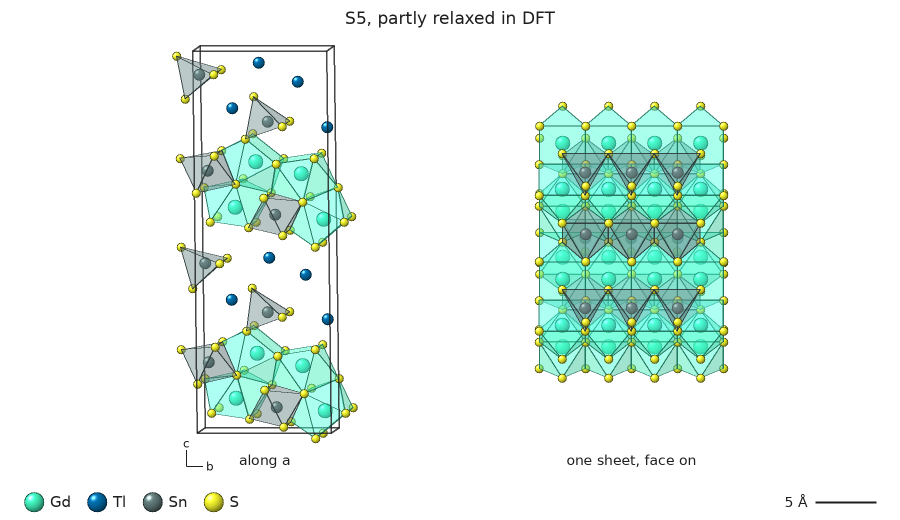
S5, partly relaxed in DFT, seen along a (left) and as one sheet, face on (right), with its conventional cell outlined. Polyhedra are drawn round Gd and Sn, and the bonds of Tl are left out.

Volume 24.28 Å³/atom. Energy +9.0 meV/atom above DFT's lowest, where the learned potential had +4.8 above its own lowest of these.
On the final k-mesh, 4×1×1, the largest force is 0.070 eV/Å.
The gap is 1.22 eV, and direct.
The valence top lies at k = (0.000, 0.000, 0.000) in the calculated cell's axes in the up spin, and is, by the weights at the k-mesh's own edge, 66% S p, 18% Tl s, 4% Sn p and 3% Gd d. Its inverse masses along x, y and z are -0.28, -0.56 and 0.91 per electron mass.
The conduction bottom lies at k = (0.000, 0.000, 0.000) in the calculated cell's axes in the up spin, and is, by the weights at the k-mesh's own edge, 36% Sn s, 25% S p, 12% S s, 7% Gd d and 7% Sn p. Its inverse masses along x, y and z are 4.51, 2.23 and 0.19 per electron mass.
The net moment's size is 56.00 μB for the 56 atoms, with Gd 6.45 in the atoms' spheres.
The relaxation and the bands in r²SCAN+rVV10 took 24252 s on 60 CPU cores (Intel(R) Xeon(R) Processor).
The density of states per eV and atom, smeared by 0.1 eV, against the energy in eV from the valence top. An orbital's share counts only what lies in the atoms' spheres. Energies with no states are left out. Columns: total, S p, Sn s, Sn p, Gd d, Gd f, Tl s, Tl p, up, down.
-7.8: 0.01 0.00 0.00 0.00 0.00 0.00 0.00 0.00 0.01 0.00
-7.6: 0.12 0.01 0.03 0.00 0.00 0.00 0.00 0.00 0.06 0.06
-7.4: 0.13 0.01 0.03 0.00 0.00 0.00 0.00 0.00 0.07 0.07
-7.2: 0.09 0.01 0.02 0.00 0.00 0.00 0.00 0.00 0.05 0.05
-7.0: 0.14 0.01 0.03 0.00 0.00 0.00 0.01 0.00 0.07 0.07
-6.8: 0.33 0.03 0.08 0.00 0.00 0.00 0.01 0.00 0.17 0.16
-6.6: 0.37 0.03 0.08 0.00 0.00 0.00 0.00 0.00 0.18 0.19
-6.4: 0.10 0.01 0.02 0.00 0.00 0.00 0.01 0.00 0.05 0.05
-6.2: 0.09 0.01 0.01 0.00 0.00 0.00 0.01 0.00 0.04 0.05
-6.0: 0.07 0.01 0.01 0.00 0.00 0.00 0.01 0.00 0.04 0.03
-5.8: 0.12 0.01 0.01 0.00 0.00 0.00 0.03 0.00 0.06 0.06
-5.6: 0.11 0.01 0.00 0.00 0.00 0.00 0.04 0.00 0.06 0.05
-5.4: 0.21 0.01 0.00 0.00 0.00 0.00 0.07 0.00 0.11 0.10
-5.2: 0.47 0.03 0.00 0.01 0.00 0.01 0.15 0.00 0.24 0.23
-5.0: 0.36 0.03 0.00 0.01 0.00 0.01 0.10 0.00 0.18 0.18
-4.8: 0.74 0.04 0.00 0.02 0.00 0.43 0.05 0.00 0.59 0.14
-4.6: 3.67 0.04 0.00 0.02 0.00 3.32 0.02 0.00 3.59 0.08
-4.4: 1.41 0.07 0.00 0.04 0.00 0.99 0.01 0.00 1.19 0.22
-4.2: 0.46 0.07 0.00 0.04 0.00 0.04 0.02 0.00 0.25 0.21
-4.0: 0.60 0.10 0.00 0.05 0.01 0.02 0.01 0.00 0.32 0.28
-3.8: 0.55 0.09 0.00 0.04 0.01 0.01 0.02 0.00 0.28 0.27
-3.6: 0.43 0.07 0.00 0.03 0.00 0.01 0.01 0.00 0.21 0.22
-3.4: 0.60 0.11 0.00 0.04 0.01 0.01 0.02 0.00 0.30 0.30
-3.2: 0.65 0.12 0.00 0.04 0.01 0.01 0.03 0.00 0.31 0.34
-3.0: 0.64 0.13 0.00 0.05 0.01 0.01 0.01 0.00 0.34 0.30
-2.8: 0.77 0.16 0.00 0.06 0.01 0.01 0.01 0.00 0.40 0.37
-2.6: 0.90 0.19 0.00 0.03 0.02 0.01 0.01 0.01 0.46 0.44
-2.4: 0.64 0.13 0.00 0.01 0.01 0.00 0.01 0.01 0.31 0.33
-2.2: 0.72 0.15 0.00 0.01 0.02 0.01 0.01 0.01 0.34 0.37
-2.0: 0.85 0.19 0.00 0.01 0.02 0.01 0.01 0.01 0.41 0.44
-1.8: 0.89 0.20 0.00 0.01 0.02 0.01 0.01 0.01 0.44 0.45
-1.6: 0.84 0.20 0.00 0.01 0.02 0.01 0.01 0.01 0.41 0.43
-1.4: 1.09 0.27 0.00 0.02 0.02 0.01 0.02 0.01 0.53 0.56
-1.2: 0.93 0.23 0.00 0.01 0.02 0.01 0.02 0.01 0.47 0.46
-1.0: 0.75 0.19 0.00 0.01 0.01 0.01 0.02 0.01 0.37 0.39
-0.8: 0.71 0.19 0.00 0.01 0.01 0.01 0.03 0.00 0.34 0.37
-0.6: 0.76 0.19 0.00 0.01 0.01 0.01 0.05 0.01 0.39 0.37
-0.4: 0.69 0.18 0.00 0.01 0.01 0.01 0.04 0.00 0.33 0.35
-0.2: 0.48 0.13 0.00 0.00 0.00 0.00 0.02 0.00 0.25 0.23
0.0: 0.12 0.03 0.00 0.00 0.00 0.00 0.01 0.00 0.08 0.05
1.2: 0.05 0.01 0.01 0.00 0.00 0.00 0.00 0.00 0.03 0.02
1.4: 0.12 0.01 0.02 0.00 0.00 0.00 0.00 0.00 0.05 0.07
1.6: 0.13 0.02 0.02 0.00 0.00 0.00 0.00 0.00 0.07 0.06
1.8: 0.15 0.01 0.01 0.00 0.00 0.01 0.00 0.01 0.07 0.09
2.0: 0.29 0.03 0.03 0.01 0.01 0.03 0.00 0.02 0.12 0.17
2.2: 0.42 0.03 0.03 0.00 0.02 0.17 0.00 0.01 0.13 0.29
2.4: 1.73 0.04 0.03 0.00 0.02 1.39 0.00 0.01 0.15 1.59
2.6: 2.86 0.05 0.03 0.01 0.02 2.42 0.00 0.02 0.20 2.66
2.8: 0.87 0.04 0.02 0.01 0.01 0.57 0.00 0.02 0.11 0.75
3.0: 0.42 0.03 0.01 0.01 0.02 0.07 0.00 0.04 0.18 0.24
3.2: 0.45 0.03 0.01 0.02 0.05 0.02 0.00 0.04 0.26 0.19
3.4: 0.47 0.03 0.01 0.02 0.06 0.01 0.00 0.04 0.31 0.16
3.6: 0.57 0.03 0.01 0.02 0.08 0.01 0.01 0.06 0.39 0.19
3.8: 0.48 0.02 0.00 0.02 0.07 0.01 0.01 0.04 0.25 0.22
4.0: 0.52 0.02 0.00 0.03 0.09 0.01 0.00 0.03 0.31 0.21
4.2: 0.69 0.03 0.00 0.03 0.14 0.01 0.00 0.04 0.40 0.29
4.4: 0.75 0.03 0.00 0.03 0.15 0.01 0.00 0.05 0.45 0.30
4.6: 0.79 0.04 0.00 0.04 0.13 0.01 0.00 0.06 0.40 0.39
4.8: 0.83 0.04 0.00 0.05 0.15 0.01 0.00 0.07 0.43 0.40
5.0: 0.75 0.03 0.00 0.05 0.14 0.00 0.00 0.06 0.33 0.42
5.2: 0.77 0.04 0.00 0.07 0.14 0.01 0.00 0.05 0.37 0.41
5.4: 0.80 0.05 0.00 0.07 0.16 0.01 0.00 0.04 0.40 0.40
5.6: 0.77 0.05 0.00 0.08 0.15 0.00 0.00 0.04 0.42 0.36
5.8: 0.69 0.05 0.00 0.07 0.12 0.00 0.00 0.04 0.34 0.35
6.0: 0.73 0.05 0.00 0.08 0.11 0.00 0.00 0.05 0.30 0.43

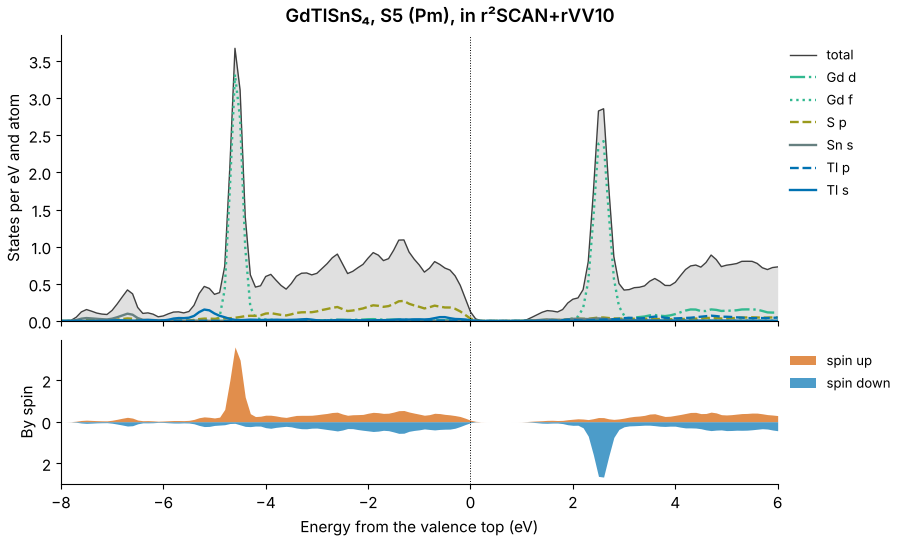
Density of states of S5, smeared by 0.1 eV. The gap on the k-mesh is 1.22 eV. The valence top has most weight on S p, and the conduction bottom on Sn s. No bands along a path were calculated for this cell of 56 atoms.

S6, an ordered state, has 56 atoms in the cell that was calculated.
Its relaxation, from the learned potential's structure, with the volume in Å³/atom, the pressure in GPa, the largest force in eV/Å and the energy in meV/atom above the last step's:
23.878 +1.43 0.154 +1.75
24.346 +0.55 0.163 +0.38
24.602 -0.11 0.154 +0.41
24.344 -0.11 0.269 +0.25
24.317 +0.07 0.175 -0.16
24.311 +0.39 0.315 +0.92
24.317 +0.11 0.070 -0.16
24.787 -0.69 0.087 +0.72
24.190 +0.36 0.141 -0.17
24.173 +0.43 0.085 0.00
The relaxation didn't finish. Its last structure:
Pm; a 15.968, b 3.804, c 22.305, α 90.0, β 90.5, γ 90.0
Gd 1b 0.599 0.500 0.783
Gd 1b 0.899 0.500 0.534
Gd 1b 0.836 0.500 0.864
Gd 1b 0.662 0.500 0.612
Gd 1b 0.598 0.500 0.282
Gd 1b 0.902 0.500 0.035
Gd 1b 0.833 0.500 0.363
Gd 1b 0.666 0.500 0.113
Tl 1b 0.076 0.500 0.764
Tl 1b 0.413 0.500 0.509
Tl 1b 0.304 0.500 0.860
Tl 1b 0.183 0.500 0.621
Tl 1b 0.081 0.500 0.265
Tl 1b 0.185 0.500 0.122
Tl 1b 0.315 0.500 0.354
Tl 1a 0.418 0.000 0.973
Sn 1a 0.377 0.000 0.719
Sn 1a 0.639 0.000 0.950
Sn 1a 0.123 0.000 0.975
Sn 1a 0.864 0.000 0.699
Sn 1a 0.380 0.000 0.210
Sn 1a 0.629 0.000 0.448
Sn 1a 0.126 0.000 0.474
Sn 1a 0.867 0.000 0.201
S 1a 0.565 0.000 0.549
S 1b 0.111 0.500 0.906
S 1a 0.465 0.000 0.806
S 1a 0.931 0.000 0.801
S 1a 0.596 0.000 0.692
S 1a 0.794 0.000 0.596
S 1a 0.032 0.000 0.557
S 1b 0.545 0.500 0.908
S 1b 0.739 0.500 0.978
S 1b 0.764 0.500 0.729
S 1a 0.255 0.000 0.527
S 1b 0.955 0.500 0.659
S 1a 0.243 0.000 0.766
S 1a 0.704 0.000 0.846
S 1b 0.388 0.500 0.651
S 1a 0.903 0.000 0.942
S 1a 0.572 0.000 0.050
S 1b 0.113 0.500 0.406
S 1a 0.464 0.000 0.300
S 1a 0.931 0.000 0.303
S 1a 0.599 0.000 0.191
S 1a 0.798 0.000 0.097
S 1a 0.031 0.000 0.059
S 1b 0.539 0.500 0.405
S 1b 0.730 0.500 0.480
S 1b 0.766 0.500 0.230
S 1a 0.250 0.000 0.029
S 1b 0.958 0.500 0.161
S 1a 0.247 0.000 0.258
S 1a 0.701 0.000 0.346
S 1b 0.392 0.500 0.141
S 1a 0.898 0.000 0.443
Gd has 8 S at 2.78–3.22 Å; Tl has 4 to 6 S at 2.97–3.43 Å; Sn has 4 or 6 S at 2.36–2.58 Å.
By those neighbours, the Gd polyhedra share corners and faces with one another and form sheets; the Tl polyhedra share corners, edges and faces with one another and form chains; the Sn polyhedra share corners and edges with one another and form chains. All the bonds between cations and anions together form a three-dimensional network.

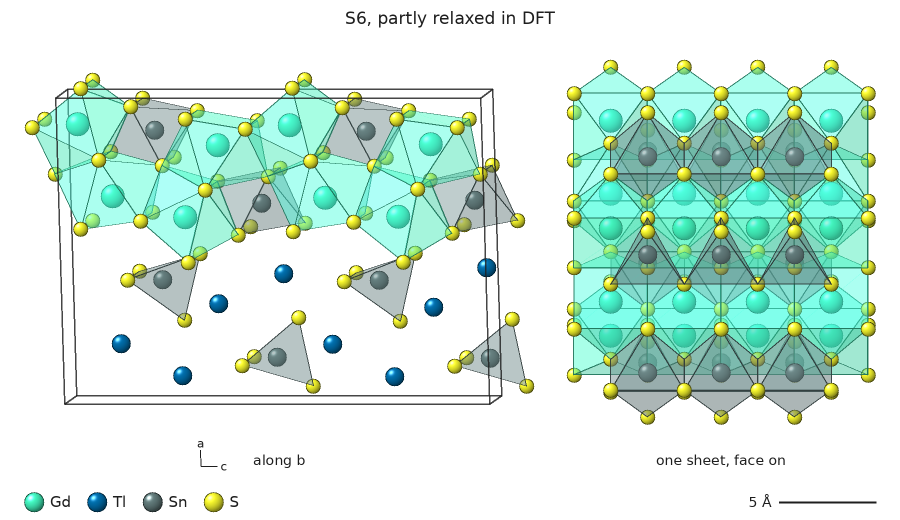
S6, partly relaxed in DFT, seen along b (left) and as one sheet, face on (right), with its conventional cell outlined. Polyhedra are drawn round Gd and Sn, and the bonds of Tl are left out.

Volume 24.19 Å³/atom. Energy +7.4 meV/atom above DFT's lowest, where the learned potential had +5.1 above its own lowest of these.
On the final k-mesh, 4×1×1, the largest force is 0.017 eV/Å.
The gap is 1.19 eV, and direct.
The valence top lies at k = (0.000, 0.000, 0.000) in the calculated cell's axes in the up spin, and is, by the weights at the k-mesh's own edge, 61% S p, 25% Tl s and 3% Sn p. Its inverse masses along x, y and z are 0.95, -0.49 and -0.17 per electron mass.
The conduction bottom lies at k = (0.000, 0.000, 0.000) in the calculated cell's axes in the up spin, and is, by the weights at the k-mesh's own edge, 37% Sn s, 26% S p, 12% S s, 7% Gd d and 6% Sn p. Its inverse masses along x, y and z are 0.70, 4.49 and 2.07 per electron mass.
The net moment's size is 56.00 μB for the 56 atoms, with Gd 6.45 in the atoms' spheres.
The relaxation and the bands in r²SCAN+rVV10 took 21672 s on 60 CPU cores (AMD EPYC), not counting earlier runs of it.
The density of states per eV and atom, smeared by 0.1 eV, against the energy in eV from the valence top. An orbital's share counts only what lies in the atoms' spheres. Energies with no states are left out. Columns: total, S p, Sn s, Sn p, Gd d, Gd f, Tl s, Tl p, up, down.
-7.8: 0.03 0.00 0.01 0.00 0.00 0.00 0.00 0.00 0.01 0.01
-7.6: 0.12 0.01 0.03 0.00 0.00 0.00 0.00 0.00 0.06 0.06
-7.4: 0.15 0.01 0.04 0.00 0.00 0.00 0.00 0.00 0.07 0.08
-7.2: 0.08 0.01 0.02 0.00 0.00 0.00 0.00 0.00 0.04 0.04
-7.0: 0.16 0.01 0.04 0.00 0.00 0.00 0.01 0.00 0.08 0.08
-6.8: 0.40 0.03 0.09 0.00 0.00 0.00 0.01 0.00 0.21 0.19
-6.6: 0.27 0.02 0.06 0.00 0.00 0.00 0.01 0.00 0.13 0.15
-6.4: 0.12 0.01 0.02 0.00 0.00 0.00 0.01 0.00 0.06 0.06
-6.2: 0.09 0.01 0.01 0.00 0.00 0.00 0.01 0.00 0.04 0.05
-6.0: 0.05 0.00 0.00 0.00 0.00 0.00 0.01 0.00 0.02 0.02
-5.8: 0.14 0.01 0.01 0.00 0.00 0.00 0.04 0.00 0.07 0.07
-5.6: 0.13 0.01 0.00 0.00 0.00 0.00 0.04 0.00 0.06 0.06
-5.4: 0.29 0.02 0.00 0.01 0.00 0.00 0.09 0.00 0.15 0.14
-5.2: 0.36 0.02 0.00 0.01 0.00 0.01 0.12 0.00 0.18 0.17
-5.0: 0.33 0.03 0.00 0.01 0.00 0.02 0.09 0.00 0.17 0.15
-4.8: 1.08 0.04 0.00 0.02 0.00 0.75 0.05 0.00 0.94 0.13
-4.6: 3.61 0.05 0.00 0.02 0.00 3.23 0.02 0.00 3.51 0.10
-4.4: 1.25 0.08 0.00 0.05 0.00 0.74 0.02 0.00 0.97 0.28
-4.2: 0.49 0.08 0.00 0.05 0.00 0.04 0.01 0.00 0.27 0.22
-4.0: 0.61 0.10 0.00 0.05 0.01 0.02 0.02 0.00 0.32 0.29
-3.8: 0.48 0.08 0.00 0.04 0.00 0.01 0.02 0.00 0.24 0.24
-3.6: 0.58 0.10 0.00 0.04 0.01 0.01 0.02 0.00 0.30 0.29
-3.4: 0.65 0.12 0.00 0.05 0.01 0.01 0.01 0.00 0.32 0.33
-3.2: 0.55 0.11 0.00 0.04 0.01 0.01 0.01 0.00 0.28 0.28
-3.0: 0.62 0.13 0.00 0.05 0.01 0.00 0.01 0.00 0.32 0.30
-2.8: 0.71 0.15 0.00 0.04 0.01 0.01 0.01 0.00 0.38 0.33
-2.6: 0.80 0.17 0.00 0.02 0.02 0.01 0.01 0.01 0.38 0.41
-2.4: 0.70 0.15 0.00 0.02 0.02 0.01 0.01 0.01 0.35 0.35
-2.2: 0.81 0.18 0.00 0.01 0.02 0.01 0.01 0.01 0.40 0.41
-2.0: 0.89 0.20 0.00 0.01 0.02 0.01 0.01 0.01 0.43 0.46
-1.8: 0.85 0.20 0.00 0.01 0.02 0.01 0.01 0.01 0.41 0.44
-1.6: 0.90 0.22 0.00 0.01 0.02 0.01 0.01 0.01 0.45 0.46
-1.4: 0.97 0.24 0.00 0.01 0.02 0.01 0.02 0.01 0.48 0.49
-1.2: 0.86 0.21 0.00 0.01 0.01 0.01 0.02 0.01 0.43 0.42
-1.0: 0.77 0.19 0.00 0.01 0.01 0.01 0.03 0.01 0.36 0.40
-0.8: 0.79 0.20 0.00 0.01 0.01 0.01 0.04 0.01 0.40 0.39
-0.6: 0.81 0.21 0.00 0.01 0.01 0.01 0.05 0.01 0.41 0.40
-0.4: 0.63 0.17 0.00 0.01 0.01 0.01 0.03 0.00 0.30 0.32
-0.2: 0.36 0.10 0.00 0.00 0.00 0.00 0.02 0.00 0.20 0.16
0.0: 0.10 0.03 0.00 0.00 0.00 0.00 0.01 0.00 0.06 0.04
1.0: 0.01 0.00 0.00 0.00 0.00 0.00 0.00 0.00 0.00 0.00
1.2: 0.04 0.00 0.01 0.00 0.00 0.00 0.00 0.00 0.02 0.02
1.4: 0.07 0.01 0.01 0.00 0.00 0.00 0.00 0.00 0.03 0.04
1.6: 0.14 0.02 0.02 0.00 0.00 0.00 0.00 0.00 0.07 0.07
1.8: 0.20 0.02 0.02 0.00 0.00 0.01 0.00 0.01 0.09 0.10
2.0: 0.30 0.03 0.03 0.01 0.01 0.05 0.00 0.01 0.12 0.19
2.2: 0.58 0.04 0.03 0.01 0.02 0.26 0.00 0.01 0.17 0.41
2.4: 2.05 0.04 0.03 0.00 0.02 1.68 0.00 0.01 0.16 1.89
2.6: 2.56 0.05 0.03 0.01 0.02 2.16 0.00 0.02 0.18 2.39
2.8: 0.74 0.04 0.02 0.01 0.02 0.44 0.00 0.02 0.14 0.61
3.0: 0.43 0.03 0.01 0.01 0.03 0.07 0.00 0.04 0.18 0.24
3.2: 0.47 0.03 0.01 0.02 0.05 0.02 0.01 0.05 0.28 0.19
3.4: 0.53 0.03 0.01 0.02 0.06 0.01 0.01 0.05 0.31 0.22
3.6: 0.46 0.02 0.00 0.02 0.06 0.01 0.01 0.05 0.28 0.18
3.8: 0.54 0.02 0.00 0.02 0.09 0.01 0.01 0.05 0.35 0.19
4.0: 0.61 0.03 0.00 0.03 0.11 0.01 0.00 0.04 0.40 0.21
4.2: 0.65 0.03 0.00 0.03 0.12 0.01 0.00 0.04 0.36 0.29
4.4: 0.76 0.04 0.00 0.04 0.13 0.01 0.00 0.06 0.40 0.36
4.6: 0.85 0.04 0.00 0.05 0.15 0.01 0.00 0.05 0.39 0.46
4.8: 0.71 0.03 0.00 0.04 0.14 0.01 0.00 0.05 0.35 0.36
5.0: 0.75 0.04 0.00 0.05 0.14 0.01 0.00 0.05 0.36 0.39
5.2: 0.74 0.04 0.00 0.06 0.14 0.01 0.00 0.05 0.38 0.37
5.4: 0.81 0.05 0.00 0.07 0.16 0.01 0.00 0.04 0.43 0.38
5.6: 0.72 0.04 0.00 0.07 0.14 0.00 0.00 0.04 0.37 0.34
5.8: 0.69 0.04 0.00 0.06 0.12 0.00 0.00 0.04 0.34 0.35
6.0: 0.72 0.05 0.00 0.07 0.12 0.00 0.00 0.05 0.32 0.40

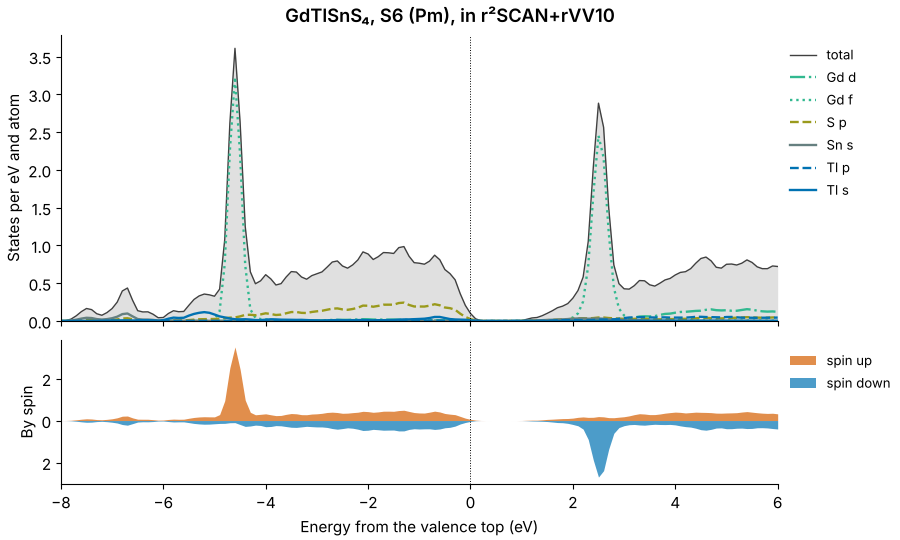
Density of states of S6, smeared by 0.1 eV. The gap on the k-mesh is 1.19 eV. The valence top has most weight on S p, and the conduction bottom on Sn s. No bands along a path were calculated for this cell of 56 atoms.

S7, an ordered state, has 56 atoms in the cell that was calculated.
The relaxation didn't finish. Its last structure:
P1; a 3.802, b 11.270, c 31.888, α 90.8, β 90.3, γ 90.0
Gd 0.998 0.405 0.925
Gd 0.023 0.937 0.575
Gd 0.023 0.271 0.541
Gd 0.999 0.741 0.962
Gd 0.019 0.431 0.424
Gd 0.004 0.912 0.077
Gd 0.003 0.247 0.043
Gd 0.020 0.771 0.456
Tl 0.030 0.472 0.658
Tl 0.997 0.892 0.840
Tl 0.007 0.177 0.797
Tl 0.004 0.773 0.727
Tl 0.009 0.451 0.166
Tl 0.018 0.968 0.334
Tl 0.015 0.265 0.281
Tl 0.014 0.750 0.219
Sn 0.482 0.506 0.804
Sn 0.498 0.072 0.943
Sn 0.517 0.065 0.686
Sn 0.523 0.607 0.557
Sn 0.515 0.552 0.314
Sn 0.519 0.099 0.440
Sn 0.512 0.037 0.188
Sn 0.504 0.576 0.061
S 0.498 0.865 0.915
S 0.017 0.199 0.678
S 0.494 0.360 0.859
S 0.527 0.403 0.588
S 0.498 0.585 0.926
S 0.522 0.811 0.523
S 0.524 0.894 0.641
S 0.996 0.148 0.897
S 0.001 0.019 0.994
S 0.022 0.546 0.506
S 0.508 0.984 0.754
S 0.024 0.686 0.603
S 0.980 0.441 0.760
S 0.500 0.281 0.977
S 0.495 0.713 0.803
S 0.523 0.118 0.574
S 0.518 0.895 0.409
S 0.012 0.172 0.181
S 0.516 0.383 0.358
S 0.505 0.373 0.091
S 0.519 0.612 0.423
S 0.502 0.782 0.027
S 0.507 0.867 0.143
S 0.017 0.179 0.395
S 0.021 0.045 0.491
S 0.002 0.517 0.010
S 0.515 0.942 0.254
S 0.006 0.658 0.106
S 0.513 0.455 0.247
S 0.521 0.308 0.475
S 0.015 0.687 0.320
S 0.504 0.092 0.077
Gd has 8 S at 2.78–3.29 Å; Tl has 5 to 7 S at 3.00–3.82 Å (uncounted ones from 3.72); Sn has 4 or 6 S at 2.33–2.59 Å.
By those neighbours, the Gd polyhedra share corners and faces with one another and form sheets; the Tl polyhedra share corners, edges and faces with one another and form chains; the Sn polyhedra share corners and edges with one another and form chains. All the bonds between cations and anions together form a three-dimensional network.
Volume 24.40 Å³/atom. Energy +9.4 meV/atom above DFT's lowest, where the learned potential had +5.3 above its own lowest of these.
On the final k-mesh, 4×1×1, the largest force is 0.092 eV/Å.
The gap is 1.25 eV, and direct.
The valence top lies at k = (0.000, 0.000, 0.000) in the calculated cell's axes in the up spin, and is, by the weights at the k-mesh's own edge, 64% S p, 20% Tl s, 4% Sn p and 4% Gd d.
The conduction bottom lies at k = (0.000, 0.000, 0.000) in the calculated cell's axes in the up spin, and is, by the weights at the k-mesh's own edge, 37% Sn s, 25% S p, 11% S s, 8% Gd d and 6% Sn p.
The net moment's size is 56.00 μB for the 56 atoms, with Gd 6.44 in the atoms' spheres.
The relaxation and the bands in r²SCAN+rVV10 took 2173 s on 60 CPU cores (Intel(R) Xeon(R) Processor), not counting earlier runs of it.

S8, an ordered state, has 56 atoms in the cell that was calculated.
Its relaxation, from the learned potential's structure, with the volume in Å³/atom, the pressure in GPa, the largest force in eV/Å and the energy in meV/atom above the last step's:
23.766 +1.46 0.151 +0.14
24.176 +0.60 0.317 -1.05
24.356 -0.11 0.616 -1.38
24.283 -0.32 0.281 -1.39
24.142 -0.02 0.145 -1.46
24.142 +0.01 0.112 -1.48
24.589 -0.79 0.188 -0.74
24.221 +0.07 0.094 -2.01
24.259 +0.09 0.129 -1.78
24.241 +0.12 0.076 -1.73
24.201 +0.26 0.208 0.00
The relaxation didn't finish. Its last structure:
Pm; a 15.846, b 3.815, c 22.441, α 90.0, β 91.1, γ 90.0
Gd 1b 0.593 0.500 0.781
Gd 1b 0.896 0.500 0.536
Gd 1b 0.831 0.500 0.864
Gd 1b 0.657 0.500 0.611
Gd 1b 0.597 0.500 0.280
Gd 1b 0.905 0.500 0.034
Gd 1b 0.830 0.500 0.366
Gd 1b 0.664 0.500 0.111
Tl 1b 0.073 0.500 0.777
Tl 1b 0.405 0.500 0.505
Tl 1b 0.290 0.500 0.849
Tl 1b 0.181 0.500 0.630
Tl 1b 0.070 0.500 0.278
Tl 1b 0.165 0.500 0.141
Tl 1b 0.314 0.500 0.351
Tl 1a 0.411 0.000 0.972
Sn 1a 0.381 0.000 0.710
Sn 1a 0.633 0.000 0.949
Sn 1a 0.146 0.000 0.980
Sn 1a 0.861 0.000 0.700
Sn 1a 0.377 0.000 0.207
Sn 1a 0.627 0.000 0.447
Sn 1a 0.127 0.000 0.480
Sn 1a 0.866 0.000 0.199
S 1a 0.562 0.000 0.547
S 1a 0.139 0.000 0.877
S 1a 0.462 0.000 0.801
S 1a 0.923 0.000 0.803
S 1a 0.594 0.000 0.690
S 1a 0.791 0.000 0.595
S 1a 0.029 0.000 0.559
S 1b 0.536 0.500 0.908
S 1b 0.735 0.500 0.978
S 1b 0.760 0.500 0.729
S 1a 0.257 0.000 0.531
S 1b 0.953 0.500 0.661
S 1a 0.240 0.000 0.745
S 1a 0.697 0.000 0.846
S 1b 0.399 0.500 0.643
S 1a 0.902 0.000 0.944
S 1a 0.568 0.000 0.049
S 1b 0.114 0.500 0.411
S 1a 0.461 0.000 0.297
S 1a 0.927 0.000 0.303
S 1a 0.598 0.000 0.189
S 1a 0.800 0.000 0.095
S 1a 0.042 0.000 0.056
S 1b 0.537 0.500 0.402
S 1b 0.729 0.500 0.477
S 1b 0.766 0.500 0.227
S 1b 0.238 0.500 0.012
S 1b 0.960 0.500 0.161
S 1a 0.242 0.000 0.252
S 1a 0.699 0.000 0.344
S 1b 0.390 0.500 0.139
S 1a 0.896 0.000 0.444
Gd has 8 S at 2.78–3.26 Å; Tl has 5 to 8 S at 3.00–3.70 Å (uncounted ones from 3.76); Sn has 4 or 6 S at 2.31–2.60 Å.
By those neighbours, the Gd polyhedra share corners and faces with one another and form sheets; the Tl polyhedra share corners, edges and faces with one another and form chains; the Sn polyhedra share corners and edges with one another and form chains. All the bonds between cations and anions together form a three-dimensional network.

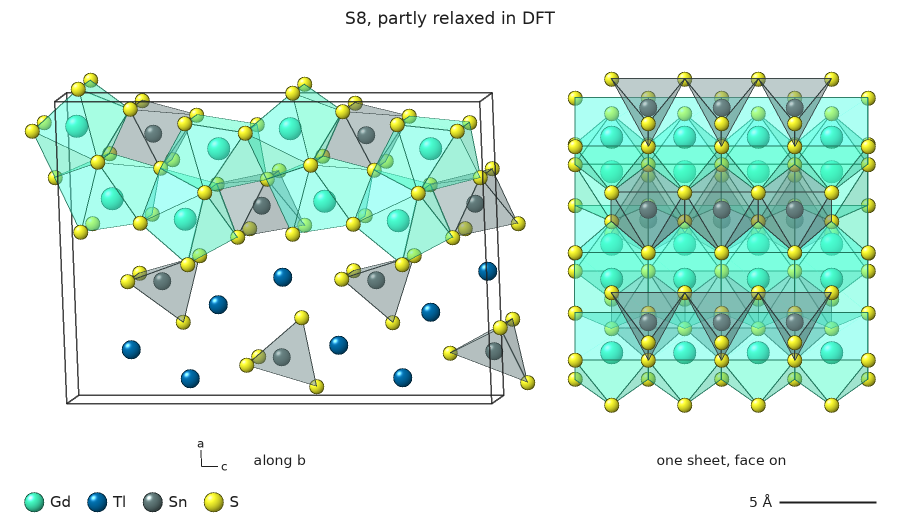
S8, partly relaxed in DFT, seen along b (left) and as one sheet, face on (right), with its conventional cell outlined. Polyhedra are drawn round Gd and Sn, and the bonds of Tl are left out.

Volume 24.22 Å³/atom. Energy +7.9 meV/atom above DFT's lowest, where the learned potential had +6.5 above its own lowest of these.
On the final k-mesh, 4×1×1, the largest force is 0.065 eV/Å.
The gap is 1.17 eV, and direct.
The valence top lies at k = (0.000, 0.000, 0.000) in the calculated cell's axes in the up spin, and is, by the weights at the k-mesh's own edge, 53% S p, 32% Tl s, 3% Tl p and 3% Sn p. Its inverse masses along x, y and z are 0.78, -0.50 and -0.35 per electron mass.
The conduction bottom lies at k = (0.000, 0.000, 0.000) in the calculated cell's axes in the up spin, and is, by the weights at the k-mesh's own edge, 38% Sn s, 26% S p, 10% S s, 9% Gd d and 5% Sn p. Its inverse masses along x, y and z are 0.53, 4.03 and 1.87 per electron mass.
The net moment's size is 56.00 μB for the 56 atoms, with Gd 6.44 in the atoms' spheres.
The relaxation and the bands in r²SCAN+rVV10 took 29482 s on 60 CPU cores (Intel(R) Xeon(R) Processor), not counting earlier runs of it.
The density of states per eV and atom, smeared by 0.1 eV, against the energy in eV from the valence top. An orbital's share counts only what lies in the atoms' spheres. Energies with no states are left out. Columns: total, S p, Sn s, Sn p, Gd d, Gd f, Tl s, Tl p, up, down.
-7.8: 0.04 0.00 0.01 0.00 0.00 0.00 0.00 0.00 0.02 0.02
-7.6: 0.14 0.01 0.04 0.00 0.00 0.00 0.00 0.00 0.07 0.07
-7.4: 0.14 0.01 0.04 0.00 0.00 0.00 0.00 0.00 0.07 0.07
-7.2: 0.10 0.01 0.02 0.00 0.00 0.00 0.00 0.00 0.05 0.05
-7.0: 0.25 0.02 0.06 0.00 0.00 0.00 0.01 0.00 0.13 0.12
-6.8: 0.36 0.03 0.08 0.00 0.00 0.00 0.01 0.00 0.18 0.18
-6.6: 0.22 0.02 0.05 0.00 0.00 0.00 0.01 0.00 0.11 0.12
-6.4: 0.11 0.01 0.02 0.00 0.00 0.00 0.01 0.00 0.05 0.05
-6.2: 0.06 0.01 0.01 0.00 0.00 0.00 0.01 0.00 0.03 0.04
-6.0: 0.07 0.00 0.00 0.00 0.00 0.00 0.02 0.00 0.04 0.03
-5.8: 0.20 0.01 0.01 0.00 0.00 0.00 0.07 0.00 0.10 0.10
-5.6: 0.20 0.01 0.00 0.00 0.00 0.00 0.07 0.00 0.10 0.10
-5.4: 0.22 0.01 0.00 0.00 0.00 0.00 0.08 0.00 0.12 0.11
-5.2: 0.33 0.02 0.00 0.01 0.00 0.01 0.10 0.00 0.17 0.16
-5.0: 0.63 0.03 0.00 0.01 0.00 0.35 0.06 0.00 0.50 0.13
-4.8: 2.81 0.04 0.00 0.02 0.00 2.43 0.04 0.00 2.69 0.13
-4.6: 2.21 0.05 0.00 0.02 0.00 1.85 0.02 0.00 2.06 0.14
-4.4: 0.63 0.08 0.00 0.04 0.00 0.13 0.03 0.00 0.37 0.26
-4.2: 0.57 0.09 0.00 0.05 0.01 0.02 0.02 0.00 0.31 0.26
-4.0: 0.58 0.10 0.00 0.05 0.01 0.01 0.02 0.00 0.29 0.29
-3.8: 0.52 0.09 0.00 0.04 0.01 0.01 0.02 0.00 0.26 0.26
-3.6: 0.64 0.11 0.00 0.05 0.01 0.01 0.02 0.00 0.32 0.32
-3.4: 0.57 0.10 0.00 0.04 0.01 0.01 0.02 0.00 0.29 0.28
-3.2: 0.55 0.11 0.00 0.03 0.01 0.01 0.01 0.00 0.27 0.28
-3.0: 0.65 0.14 0.00 0.05 0.01 0.00 0.01 0.00 0.35 0.30
-2.8: 0.79 0.16 0.00 0.04 0.01 0.01 0.01 0.00 0.40 0.39
-2.6: 0.71 0.15 0.00 0.02 0.02 0.01 0.01 0.01 0.35 0.37
-2.4: 0.77 0.17 0.00 0.02 0.02 0.01 0.01 0.01 0.39 0.39
-2.2: 0.90 0.20 0.00 0.02 0.02 0.01 0.01 0.01 0.44 0.46
-2.0: 0.90 0.20 0.00 0.02 0.02 0.01 0.01 0.01 0.43 0.47
-1.8: 0.87 0.20 0.00 0.01 0.02 0.01 0.02 0.01 0.43 0.45
-1.6: 0.88 0.21 0.00 0.01 0.02 0.01 0.02 0.01 0.43 0.45
-1.4: 0.96 0.24 0.00 0.01 0.02 0.01 0.02 0.01 0.48 0.48
-1.2: 0.82 0.21 0.00 0.01 0.01 0.01 0.02 0.01 0.40 0.42
-1.0: 0.79 0.21 0.00 0.01 0.01 0.01 0.03 0.01 0.39 0.40
-0.8: 0.72 0.19 0.00 0.01 0.01 0.01 0.03 0.00 0.37 0.35
-0.6: 0.65 0.17 0.00 0.01 0.01 0.01 0.03 0.00 0.32 0.32
-0.4: 0.66 0.17 0.00 0.01 0.01 0.01 0.05 0.00 0.33 0.33
-0.2: 0.29 0.08 0.00 0.00 0.00 0.00 0.02 0.00 0.16 0.13
0.0: 0.05 0.01 0.00 0.00 0.00 0.00 0.01 0.00 0.03 0.02
1.0: 0.01 0.00 0.00 0.00 0.00 0.00 0.00 0.00 0.00 0.00
1.2: 0.05 0.01 0.01 0.00 0.00 0.00 0.00 0.00 0.02 0.03
1.4: 0.13 0.01 0.02 0.00 0.00 0.00 0.00 0.01 0.06 0.07
1.6: 0.15 0.02 0.02 0.00 0.00 0.01 0.00 0.01 0.08 0.08
1.8: 0.24 0.03 0.03 0.01 0.01 0.03 0.00 0.01 0.09 0.15
2.0: 0.48 0.04 0.03 0.01 0.02 0.16 0.00 0.01 0.17 0.31
2.2: 1.34 0.04 0.03 0.01 0.02 1.00 0.00 0.01 0.17 1.17
2.4: 2.70 0.04 0.03 0.01 0.02 2.31 0.00 0.02 0.16 2.54
2.6: 1.35 0.04 0.03 0.01 0.02 1.03 0.00 0.02 0.14 1.21
2.8: 0.46 0.03 0.02 0.01 0.02 0.13 0.00 0.03 0.15 0.30
3.0: 0.43 0.03 0.01 0.01 0.04 0.03 0.00 0.04 0.24 0.19
3.2: 0.43 0.03 0.01 0.02 0.05 0.01 0.00 0.04 0.27 0.17
3.4: 0.48 0.03 0.01 0.02 0.07 0.01 0.00 0.05 0.32 0.16
3.6: 0.59 0.03 0.00 0.02 0.09 0.01 0.00 0.06 0.35 0.24
3.8: 0.53 0.02 0.00 0.02 0.09 0.01 0.00 0.04 0.33 0.20
4.0: 0.65 0.03 0.00 0.03 0.13 0.01 0.00 0.04 0.39 0.27
4.2: 0.70 0.03 0.00 0.03 0.14 0.01 0.00 0.05 0.40 0.30
4.4: 0.72 0.03 0.00 0.04 0.13 0.01 0.00 0.05 0.36 0.36
4.6: 0.84 0.04 0.00 0.05 0.16 0.01 0.00 0.06 0.40 0.44
4.8: 0.75 0.04 0.00 0.05 0.15 0.01 0.00 0.05 0.34 0.40
5.0: 0.78 0.04 0.00 0.06 0.15 0.01 0.00 0.05 0.40 0.38
5.2: 0.75 0.04 0.00 0.06 0.14 0.00 0.00 0.05 0.38 0.37
5.4: 0.75 0.05 0.00 0.07 0.14 0.00 0.00 0.04 0.38 0.37
5.6: 0.72 0.04 0.00 0.06 0.14 0.00 0.00 0.04 0.34 0.38
5.8: 0.74 0.05 0.00 0.08 0.12 0.00 0.00 0.05 0.37 0.37
6.0: 0.68 0.05 0.00 0.08 0.10 0.00 0.00 0.04 0.30 0.39

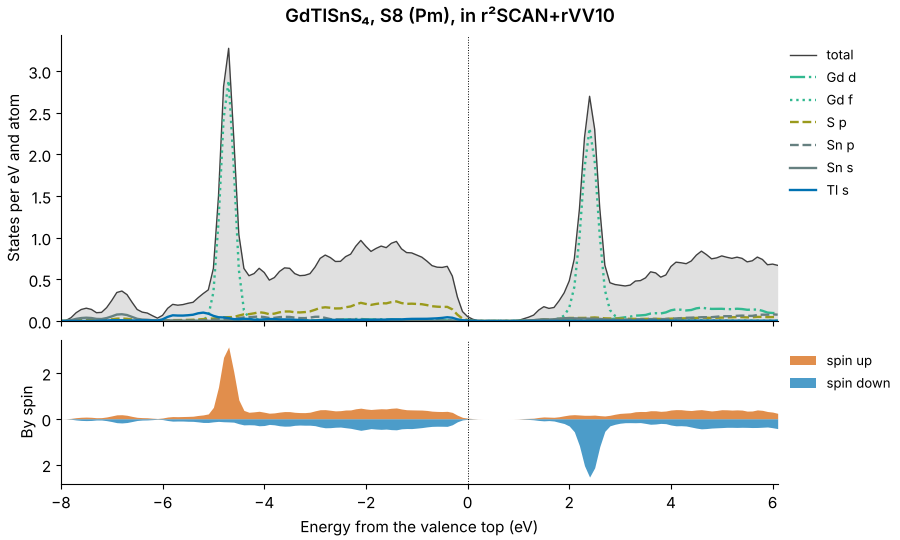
Density of states of S8, smeared by 0.1 eV. The gap on the k-mesh is 1.17 eV. The valence top has most weight on S p, and the conduction bottom on Sn s. No bands along a path were calculated for this cell of 56 atoms.

S84, an ordered state, has 21 atoms in the cell that was calculated.
The relaxation didn't finish. Its last structure:
Amm2; a 3.836, b 20.484, c 12.347, α 90.0, β 90.0, γ 90.0
Gd 4e 0.500 0.841 0.509
Gd 2b 0.500 0.000 0.710
Tl 2a 0.000 0.000 0.022
Tl 4e 0.500 0.645 0.644
Sn 2a 0.000 0.000 0.349
Sn 4d 0.000 0.830 0.827
S 4d 0.000 0.123 0.358
S 4d 0.000 0.263 0.497
S 4d 0.000 0.094 0.654
S 2b 0.500 0.000 0.489
S 4e 0.500 0.775 0.729
S 2b 0.500 0.000 0.212
S 4e 0.500 0.911 0.891
Gd has 7 or 8 S at 2.74–3.26 Å; Tl has 6 or 7 S at 2.86–3.33 Å; Sn has 6 S at 2.51–2.65 Å.
By those neighbours, the Gd polyhedra share corners, edges and faces with one another and form chains; the Tl polyhedra share corners, edges and faces with one another and form chains; the Sn polyhedra share edges with one another and form chains. All the bonds between cations and anions together form a three-dimensional network.
Volume 23.10 Å³/atom. Energy +12.5 meV/atom above DFT's lowest, where the learned potential had +22.0 above its own lowest of these.
On the final k-mesh, 6×2×2, the largest force is 0.039 eV/Å.
The gap is 0.23 eV, and the smallest direct one 0.54 eV.
The valence top lies at Y in the up spin, and is, by the weights at the k-mesh's own edge, 62% S p and 31% Tl s. Its inverse masses along x, y and z are 0.35, 2.17 and 1.30 per electron mass.
The conduction bottom lies at T in the up spin, and is, by the weights at the k-mesh's own edge, 34% S p, 27% Sn s, 12% Tl p, 10% Gd d and 5% Tl s. Its inverse masses along x, y and z are 1.41, 0.67 and 1.70 per electron mass.
The net moment's size is 21.00 μB for the 21 atoms, with Gd 6.45 in the atoms' spheres.
The relaxation and the bands in r²SCAN+rVV10 took 8279 s on 60 CPU cores (AMD EPYC), not counting earlier runs of it.

S9, an ordered state, has 28 atoms in the cell that was calculated.
Its relaxation, from the learned potential's structure, with the volume in Å³/atom, the pressure in GPa, the largest force in eV/Å and the energy in meV/atom above the last step's:
23.637 +1.44 0.135 +2.38
24.112 +0.41 0.168 +0.95
24.252 -0.33 0.301 +0.19
24.136 -0.16 0.147 +0.26
24.103 +0.04 0.208 +1.38
24.130 +0.12 0.104 0.00
The relaxation didn't finish. Its last structure:
Pmc21; a 3.828, b 15.662, c 11.268, α 90.0, β 90.0, γ 90.0
Gd 2a 0.000 0.846 0.419
Gd 2a 0.000 0.084 0.256
Tl 2a 0.000 0.330 0.450
Tl 2a 0.000 0.563 0.244
Sn 2b 0.500 0.625 0.554
Sn 2b 0.500 0.881 0.087
S 2b 0.500 0.821 0.881
S 2a 0.000 0.344 0.182
S 2b 0.500 0.708 0.376
S 2b 0.500 0.850 0.598
S 2b 0.500 0.050 0.794
S 2a 0.000 0.787 0.168
S 2a 0.000 0.984 0.031
S 2b 0.500 0.521 0.005
Gd has 8 S at 2.78–3.28 Å; Tl has 6 or 8 S at 3.03–3.75 Å; Sn has 4 or 6 S at 2.35–2.58 Å.
By those neighbours, the Gd polyhedra share corners and faces with one another and form sheets; the Tl polyhedra share corners, edges and faces with one another and form sheets; the Sn polyhedra share corners and edges with one another and form chains. All the bonds between cations and anions together form a three-dimensional network.

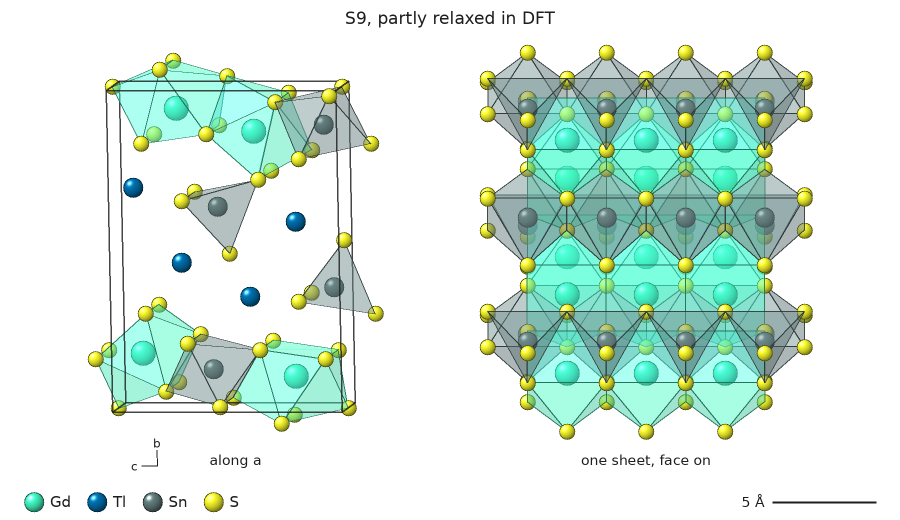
S9, partly relaxed in DFT, seen along a (left) and as one sheet, face on (right), with its conventional cell outlined. Polyhedra are drawn round Gd and Sn, and the bonds of Tl are left out.

Volume 24.13 Å³/atom. Energy +6.5 meV/atom above DFT's lowest, where the learned potential had +7.2 above its own lowest of these.
On the final k-mesh, 6×2×2, the largest force is 0.093 eV/Å.
The gap is 1.34 eV, and the smallest direct one 1.37 eV.
The valence top lies at k = (0.167, 0.000, 0.000) in the calculated cell's axes in the up spin, and is, by the weights at the k-mesh's own edge, 72% S p, 13% Tl s and 4% Gd d. Its inverse masses along x, y and z are 1.03, 0.72 and -0.10 per electron mass.
The conduction bottom lies at Γ in the up spin, and is, by the weights at the k-mesh's own edge, 39% Sn s, 27% S p, 10% Gd d, 8% S s and 4% Sn p. Its inverse masses along x, y and z are 4.02, 0.21 and 2.29 per electron mass.
The net moment's size is 28.00 μB for the 28 atoms, with Gd 6.45 in the atoms' spheres.
The relaxation and the bands in r²SCAN+rVV10 took 7545 s on 60 CPU cores (Intel(R) Xeon(R) Processor).
The bands nearest the valence top, in eV from it, for the up spin:
Γ: -0.57 -0.53 -0.44 -0.31 -0.30 -0.28 -0.07 -0.06 1.34 1.57 2.04 2.05 2.14 2.40 2.76 3.26
X: -1.10 -1.04 -0.91 -0.87 -0.70 -0.47 -0.37 -0.18 1.62 1.88 1.93 2.05 2.50 2.74 3.17 3.24
S: -1.09 -1.03 -0.94 -0.86 -0.74 -0.69 -0.41 -0.15 1.49 1.71 1.96 2.57 2.65 2.88 2.99 3.24
Y: -0.60 -0.55 -0.47 -0.31 -0.28 -0.28 -0.02 -0.01 1.37 1.46 1.89 2.10 2.14 2.58 2.64 3.23
Z: -0.61 -0.61 -0.32 -0.32 -0.29 -0.29 -0.24 -0.24 1.69 1.69 1.96 1.96 2.23 2.23 2.83 2.83
U: -1.10 -1.10 -0.83 -0.83 -0.46 -0.46 -0.45 -0.45 1.88 1.88 2.48 2.48 2.60 2.60 3.23 3.23
R: -1.02 -1.02 -0.92 -0.92 -0.48 -0.48 -0.44 -0.44 1.81 1.81 2.58 2.58 2.67 2.67 3.34 3.34
T: -0.60 -0.60 -0.51 -0.51 -0.30 -0.30 -0.08 -0.08 1.71 1.71 1.82 1.82 2.24 2.24 2.90 2.90
0.5 of the way from Γ to X: -1.00 -0.83 -0.76 -0.63 -0.36 -0.32 -0.19 -0.13 2.11 2.39 2.43 2.81 3.04 3.19 3.37 3.39
0.5 of the way from X to S: -1.10 -1.06 -0.91 -0.88 -0.72 -0.57 -0.39 -0.16 1.56 1.73 1.96 2.31 2.56 2.82 3.15 3.26
0.5 of the way from S to Y: -0.92 -0.86 -0.77 -0.59 -0.40 -0.26 -0.20 -0.09 2.18 2.36 2.45 2.85 2.95 3.10 3.35 3.47
0.5 of the way from Y to Γ: -0.62 -0.54 -0.42 -0.31 -0.28 -0.25 -0.11 -0.01 1.35 1.52 1.95 2.09 2.14 2.49 2.70 3.27
0.5 of the way from Γ to Z: -0.61 -0.56 -0.34 -0.33 -0.30 -0.28 -0.19 -0.13 1.49 1.70 1.94 2.01 2.15 2.41 2.79 3.04
0.5 of the way from Z to U: -0.92 -0.92 -0.62 -0.62 -0.27 -0.27 -0.15 -0.15 2.25 2.25 2.67 2.67 3.11 3.11 3.21 3.21
0.5 of the way from U to R: -1.05 -1.05 -0.87 -0.87 -0.47 -0.47 -0.45 -0.45 1.84 1.84 2.55 2.55 2.62 2.62 3.28 3.28
0.5 of the way from R to T: -0.91 -0.91 -0.61 -0.61 -0.25 -0.25 -0.16 -0.16 2.27 2.27 2.67 2.67 3.05 3.05 3.27 3.27
0.5 of the way from T to Z: -0.61 -0.61 -0.43 -0.43 -0.29 -0.29 -0.14 -0.14 1.70 1.70 1.89 1.89 2.23 2.23 2.88 2.88
0.5 of the way from X to U: -1.09 -1.06 -0.90 -0.88 -0.62 -0.49 -0.35 -0.27 1.73 1.89 2.09 2.23 2.72 2.74 2.98 3.35
0.5 of the way from Y to T: -0.65 -0.56 -0.45 -0.37 -0.31 -0.29 -0.07 -0.06 1.52 1.55 1.89 2.00 2.13 2.44 2.79 3.12
0.5 of the way from S to R: -1.13 -1.03 -0.98 -0.86 -0.64 -0.60 -0.39 -0.25 1.62 1.77 2.13 2.59 2.77 2.87 3.04 3.18
The bands nearest the valence top, in eV from it, for the down spin:
Γ: -0.61 -0.57 -0.45 -0.31 -0.30 -0.29 -0.14 -0.10 1.37 1.60 2.01 2.02 2.19 2.21 2.33 2.37
X: -1.11 -1.08 -0.94 -0.93 -0.78 -0.48 -0.40 -0.17 1.53 1.83 1.90 1.96 2.32 2.35 2.36 2.38
S: -1.12 -1.07 -0.95 -0.88 -0.80 -0.69 -0.43 -0.14 1.39 1.71 1.94 2.25 2.34 2.36 2.38 2.39
Y: -0.62 -0.62 -0.51 -0.31 -0.29 -0.28 -0.05 -0.03 1.36 1.52 1.92 2.05 2.17 2.21 2.33 2.38
Z: -0.67 -0.67 -0.32 -0.32 -0.30 -0.30 -0.28 -0.28 1.69 1.69 1.98 1.98 2.16 2.16 2.32 2.32
U: -1.12 -1.12 -0.84 -0.84 -0.51 -0.51 -0.43 -0.43 1.82 1.82 2.21 2.21 2.35 2.35 2.39 2.39
R: -1.04 -1.04 -0.92 -0.92 -0.54 -0.54 -0.43 -0.43 1.75 1.75 2.31 2.31 2.35 2.35 2.39 2.39
T: -0.66 -0.66 -0.53 -0.53 -0.30 -0.30 -0.10 -0.10 1.68 1.68 1.90 1.90 2.17 2.17 2.32 2.32
0.5 of the way from Γ to X: -1.01 -0.86 -0.77 -0.64 -0.39 -0.31 -0.25 -0.17 1.96 2.17 2.23 2.31 2.35 2.38 2.40 2.42
0.5 of the way from X to S: -1.11 -1.10 -0.95 -0.91 -0.79 -0.57 -0.41 -0.15 1.46 1.72 1.94 2.14 2.33 2.35 2.36 2.40
0.5 of the way from S to Y: -0.95 -0.86 -0.81 -0.61 -0.39 -0.29 -0.26 -0.12 1.98 2.18 2.26 2.31 2.36 2.37 2.40 2.41
0.5 of the way from Y to Γ: -0.62 -0.61 -0.44 -0.31 -0.29 -0.26 -0.14 -0.06 1.37 1.56 1.96 2.04 2.18 2.21 2.33 2.37
0.5 of the way from Γ to Z: -0.63 -0.62 -0.35 -0.34 -0.31 -0.29 -0.20 -0.19 1.49 1.69 1.95 2.02 2.17 2.20 2.32 2.35
0.5 of the way from Z to U: -0.91 -0.91 -0.64 -0.64 -0.30 -0.30 -0.18 -0.18 2.10 2.10 2.30 2.30 2.36 2.36 2.40 2.40
0.5 of the way from U to R: -1.08 -1.08 -0.88 -0.88 -0.52 -0.52 -0.43 -0.43 1.78 1.78 2.26 2.26 2.35 2.35 2.39 2.39
0.5 of the way from R to T: -0.90 -0.90 -0.64 -0.64 -0.26 -0.26 -0.20 -0.20 2.10 2.10 2.30 2.30 2.36 2.36 2.40 2.40
0.5 of the way from T to Z: -0.66 -0.66 -0.45 -0.45 -0.30 -0.30 -0.16 -0.16 1.69 1.69 1.94 1.94 2.16 2.16 2.32 2.32
0.5 of the way from X to U: -1.10 -1.09 -0.91 -0.89 -0.70 -0.49 -0.39 -0.26 1.64 1.88 1.96 2.12 2.32 2.35 2.37 2.40
0.5 of the way from Y to T: -0.65 -0.63 -0.49 -0.38 -0.31 -0.29 -0.09 -0.07 1.50 1.60 1.93 1.99 2.17 2.20 2.32 2.35
0.5 of the way from S to R: -1.16 -1.06 -0.99 -0.87 -0.70 -0.60 -0.42 -0.24 1.53 1.75 2.08 2.27 2.34 2.37 2.38 2.39
The density of states per eV and atom, smeared by 0.1 eV, against the energy in eV from the valence top. An orbital's share counts only what lies in the atoms' spheres. Energies with no states are left out. Columns: total, S p, Sn s, Sn p, Gd d, Gd f, Tl s, Tl p, up, down.
-7.6: 0.05 0.00 0.01 0.00 0.00 0.00 0.00 0.00 0.02 0.02
-7.4: 0.14 0.01 0.04 0.00 0.00 0.00 0.00 0.00 0.07 0.07
-7.2: 0.16 0.01 0.04 0.00 0.00 0.00 0.00 0.00 0.08 0.08
-7.0: 0.39 0.03 0.09 0.00 0.00 0.00 0.01 0.00 0.19 0.19
-6.8: 0.17 0.01 0.03 0.00 0.00 0.00 0.01 0.00 0.09 0.09
-6.6: 0.14 0.01 0.03 0.00 0.00 0.00 0.01 0.00 0.07 0.07
-6.4: 0.22 0.02 0.04 0.00 0.00 0.00 0.01 0.00 0.11 0.11
-6.2: 0.14 0.01 0.03 0.00 0.00 0.00 0.01 0.00 0.06 0.07
-6.0: 0.02 0.00 0.00 0.00 0.00 0.00 0.00 0.00 0.01 0.01
-5.8: 0.02 0.00 0.00 0.00 0.00 0.00 0.00 0.00 0.01 0.01
-5.6: 0.13 0.01 0.00 0.00 0.00 0.00 0.05 0.00 0.07 0.06
-5.4: 0.33 0.02 0.00 0.01 0.00 0.00 0.12 0.00 0.17 0.16
-5.2: 0.49 0.03 0.01 0.01 0.00 0.01 0.16 0.00 0.25 0.23
-5.0: 0.29 0.02 0.00 0.01 0.00 0.02 0.08 0.00 0.15 0.14
-4.8: 1.43 0.04 0.00 0.02 0.00 1.11 0.05 0.00 1.31 0.11
-4.6: 3.62 0.04 0.00 0.02 0.00 3.26 0.02 0.00 3.51 0.11
-4.4: 0.72 0.06 0.00 0.03 0.00 0.37 0.01 0.00 0.54 0.18
-4.2: 0.54 0.08 0.00 0.04 0.01 0.03 0.02 0.00 0.28 0.26
-4.0: 0.59 0.10 0.00 0.05 0.01 0.02 0.02 0.00 0.31 0.28
-3.8: 0.57 0.10 0.00 0.05 0.01 0.01 0.02 0.00 0.28 0.29
-3.6: 0.57 0.10 0.00 0.05 0.01 0.01 0.01 0.00 0.29 0.28
-3.4: 0.65 0.12 0.00 0.05 0.01 0.01 0.01 0.00 0.31 0.34
-3.2: 0.51 0.09 0.00 0.04 0.01 0.01 0.01 0.00 0.25 0.26
-3.0: 0.61 0.12 0.00 0.05 0.01 0.00 0.01 0.00 0.32 0.28
-2.8: 0.78 0.16 0.00 0.04 0.01 0.01 0.02 0.01 0.42 0.36
-2.6: 0.79 0.16 0.00 0.02 0.02 0.01 0.01 0.01 0.39 0.39
-2.4: 0.74 0.16 0.00 0.02 0.02 0.01 0.01 0.01 0.35 0.39
-2.2: 0.70 0.15 0.00 0.01 0.02 0.01 0.02 0.01 0.34 0.36
-2.0: 0.84 0.19 0.00 0.01 0.02 0.01 0.02 0.01 0.41 0.42
-1.8: 0.89 0.20 0.00 0.01 0.02 0.01 0.02 0.01 0.44 0.45
-1.6: 0.87 0.21 0.00 0.01 0.02 0.01 0.01 0.01 0.42 0.45
-1.4: 0.95 0.23 0.00 0.01 0.02 0.01 0.01 0.01 0.46 0.49
-1.2: 0.98 0.25 0.00 0.01 0.01 0.01 0.02 0.01 0.48 0.50
-1.0: 0.91 0.24 0.00 0.01 0.01 0.01 0.02 0.01 0.45 0.46
-0.8: 0.69 0.18 0.00 0.01 0.01 0.01 0.02 0.00 0.35 0.34
-0.6: 0.53 0.14 0.00 0.01 0.01 0.00 0.02 0.00 0.27 0.26
-0.4: 0.65 0.16 0.00 0.01 0.01 0.00 0.05 0.00 0.33 0.33
-0.2: 0.56 0.14 0.00 0.01 0.01 0.00 0.05 0.00 0.28 0.28
0.0: 0.23 0.06 0.00 0.00 0.00 0.00 0.02 0.00 0.13 0.10
0.2: 0.01 0.00 0.00 0.00 0.00 0.00 0.00 0.00 0.01 0.00
1.2: 0.01 0.00 0.00 0.00 0.00 0.00 0.00 0.00 0.00 0.00
1.4: 0.05 0.01 0.01 0.00 0.00 0.00 0.00 0.00 0.02 0.02
1.6: 0.09 0.01 0.01 0.00 0.00 0.00 0.00 0.00 0.04 0.05
1.8: 0.19 0.02 0.02 0.00 0.00 0.01 0.00 0.01 0.08 0.10
2.0: 0.36 0.04 0.04 0.01 0.01 0.06 0.00 0.01 0.13 0.23
2.2: 0.68 0.04 0.04 0.01 0.02 0.34 0.00 0.01 0.20 0.48
2.4: 2.40 0.03 0.02 0.01 0.01 2.04 0.00 0.02 0.13 2.27
2.6: 2.39 0.05 0.03 0.01 0.02 1.91 0.00 0.03 0.23 2.16
2.8: 0.63 0.04 0.02 0.01 0.02 0.28 0.00 0.03 0.18 0.46
3.0: 0.31 0.02 0.01 0.01 0.02 0.04 0.00 0.03 0.13 0.18
3.2: 0.33 0.02 0.01 0.01 0.03 0.01 0.00 0.04 0.18 0.15
3.4: 0.46 0.03 0.01 0.02 0.06 0.01 0.00 0.05 0.31 0.16
3.6: 0.60 0.03 0.01 0.02 0.09 0.01 0.00 0.05 0.37 0.23
3.8: 0.58 0.03 0.00 0.02 0.09 0.01 0.00 0.05 0.34 0.24
4.0: 0.61 0.03 0.00 0.02 0.11 0.01 0.00 0.05 0.37 0.24
4.2: 0.61 0.03 0.00 0.03 0.13 0.00 0.00 0.04 0.41 0.20
4.4: 0.68 0.03 0.00 0.03 0.14 0.01 0.00 0.04 0.37 0.31
4.6: 0.83 0.04 0.00 0.04 0.16 0.01 0.00 0.06 0.43 0.40
4.8: 0.84 0.04 0.00 0.06 0.16 0.01 0.00 0.05 0.39 0.46
5.0: 0.88 0.04 0.00 0.06 0.16 0.01 0.00 0.06 0.43 0.45
5.2: 0.82 0.04 0.00 0.06 0.14 0.01 0.00 0.06 0.38 0.44
5.4: 0.79 0.04 0.00 0.07 0.14 0.01 0.00 0.05 0.36 0.44
5.6: 0.79 0.05 0.00 0.07 0.13 0.00 0.00 0.06 0.41 0.37

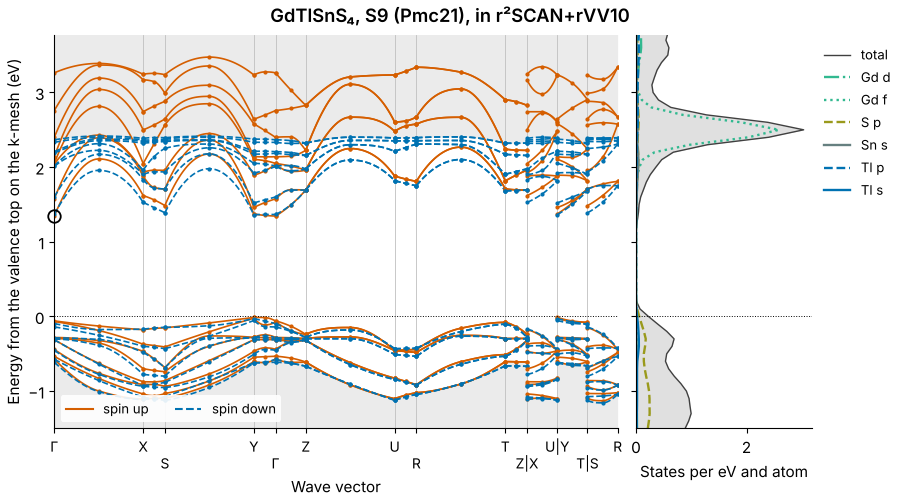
Bands and density of states of S9, in its cell of 28 atoms. The gap is 1.34 eV and indirect. The valence top lies at k = (0.17, 0.00, 0.00) in the calculated cell's axes with most weight on S p, and the conduction bottom at Γ with most on Sn s. Dots are calculated levels and lines join them in order of energy; only 16 bands round the valence top were kept for each spin, and any others lie in the grey areas. A ring marks the conduction bottom.
